# The electronic structure of LiScAlPbBr9, state by state

The nominal charges in LiScAlPbBr9 are Li +1, Sc +3, Al +3, Pb +2 and Br -1. A search with a learned interatomic potential found its low states, of which a few were chosen to stand for the rest. The states were relaxed in DFT (VASP 6.6.1, r²SCAN+rVV10, PAW, a cutoff of 600 eV, no spin-orbit coupling and no U), keeping their symmetry. They were picked by the potential's energies, as the lowest states of the close polymorphs and of some unlike ones, with samples of the orderings, so some low states are left out. The relaxations used a coarser k-mesh than the final energies and bands. A structure is given by its space group, its conventional cell in Å and degrees, and one atom of each site, with its Wyckoff position and fractional coordinates. Wave vectors and meshes refer to the primitive cell that was calculated, which isn't always the one printed. An atom's neighbours are those within 1.2 times the distance of its nearest, with each distance scaled by the two atoms' covalent radii, and any within the sum of those radii.

F1-1, one ordering of polymorph F1, has 52 atoms in the cell that was calculated.
Its relaxation, from the learned potential's structure, with the volume in Å³/atom, the pressure in GPa, the largest force in eV/Å and the energy in meV/atom above the last step's:
30.587 +0.60 0.168 +0.96
31.202 +0.35 0.165 +0.78
31.011 0.00 0.021 0.00
Relaxed:
P1; a 6.819, b 14.817, c 16.280, α 83.9, β 80.5, γ 87.8
Li 0.328 0.455 0.539
Li 0.600 0.000 0.999
Li 0.327 0.955 0.539
Li 0.600 0.501 0.999
Sc 0.147 0.084 0.891
Sc 0.053 0.419 0.105
Sc 0.147 0.584 0.891
Sc 0.053 0.919 0.106
Al 0.439 0.119 0.384
Al 0.775 0.390 0.611
Al 0.439 0.619 0.384
Al 0.775 0.890 0.611
Pb 0.520 0.341 0.230
Pb 0.679 0.159 0.766
Pb 0.520 0.841 0.231
Pb 0.679 0.659 0.766
Br 0.295 0.161 0.266
Br 0.090 0.075 0.738
Br 0.109 0.428 0.257
Br 0.486 0.990 0.852
Br 0.232 0.080 0.048
Br 0.202 0.122 0.502
Br 0.556 0.468 0.389
Br 0.793 0.164 0.931
Br 0.697 0.214 0.382
Br 0.311 0.240 0.855
Br 0.888 0.263 0.137
Br 0.503 0.302 0.606
Br 0.405 0.340 0.062
Br 0.652 0.538 0.604
Br 0.025 0.374 0.500
Br 0.968 0.424 0.947
Br 0.714 0.013 0.143
Br 0.897 0.344 0.733
Br 0.295 0.661 0.266
Br 0.090 0.575 0.738
Br 0.109 0.928 0.257
Br 0.486 0.490 0.852
Br 0.232 0.580 0.048
Br 0.201 0.622 0.502
Br 0.556 0.968 0.389
Br 0.793 0.664 0.931
Br 0.697 0.714 0.382
Br 0.311 0.741 0.855
Br 0.887 0.763 0.138
Br 0.503 0.803 0.606
Br 0.405 0.840 0.062
Br 0.653 0.039 0.604
Br 0.025 0.873 0.500
Br 0.968 0.924 0.947
Br 0.714 0.513 0.143
Br 0.897 0.844 0.733
Li has 5 or 6 Br at 2.62–2.97 Å; Sc has 6 Br at 2.58–2.73 Å; Al has 4 Br at 2.30–2.34 Å; Pb has 6 or 7 Br at 2.93–3.40 Å.
By those neighbours, no two Li share an anion; the Sc polyhedra share edges with one another and form isolated groups; no two Al share an anion; no two Pb share an anion. All the bonds between cations and anions together form a three-dimensional network.

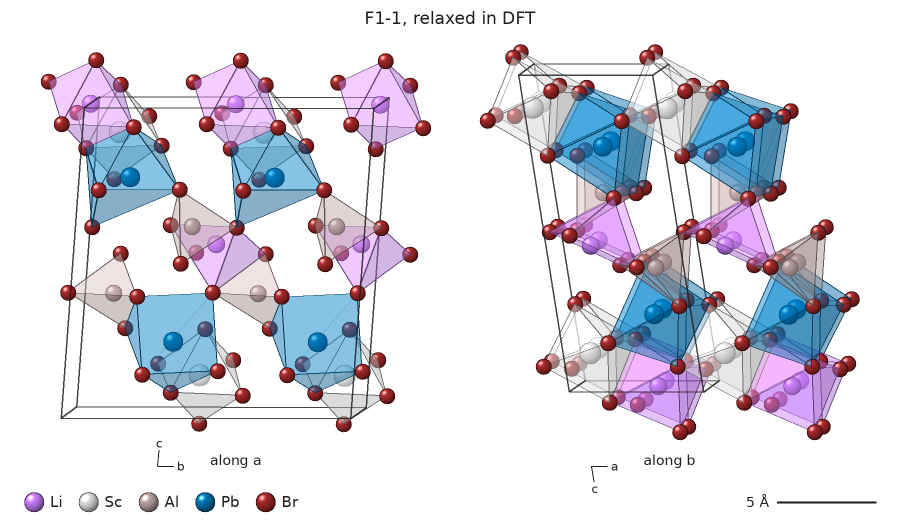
F1-1, relaxed in DFT, seen along a (left) and along b (right), with its conventional cell outlined. Polyhedra are drawn round Li, Sc, Al and Pb.

Volume 31.01 Å³/atom. Energy 0.0 meV/atom above DFT's lowest, where the learned potential had 0.0 above its own lowest of these.
On the final k-mesh, 4×2×2, the largest force is 0.020 eV/Å.
The gap is 3.45 eV, and the smallest direct one 3.50 eV.
The valence top lies at k = (0.000, 0.000, 0.000) in the calculated cell's axes, and is, by the weights at the k-mesh's own edge, 84% Br p and 13% Pb s. Its inverse masses along x, y and z are 0.14, 0.46 and 0.32 per electron mass.
The conduction bottom lies at k = (0.500, 0.000, 0.500) in the calculated cell's axes, and is, by the weights at the k-mesh's own edge, 86% Sc d, 6% Br p and 5% Pb p. Its inverse masses along x, y and z are 0.33, 0.06 and 0.02 per electron mass.
The relaxation and the bands in r²SCAN+rVV10 took 2268 s on 60 CPU cores (Intel(R) Xeon(R) Processor), not counting earlier runs of it.
In our DFT code, on that code's own k-mesh, r²SCAN without rVV10 gives a gap of 3.48 eV and the hybrid with 28.4% exact exchange 5.57 eV. That share is 1/ε∞, with ε∞ = 3.53 from r²SCAN's linear response for this state. Adding the shift gives 5.54 eV.
The bands nearest the valence top, in eV from it:
Γ: -0.35 -0.27 -0.26 -0.24 -0.20 -0.14 -0.09 0.00 3.50 3.51 3.54 3.54 3.61 3.62 3.71 3.73
X: -0.33 -0.33 -0.25 -0.25 -0.14 -0.14 -0.05 -0.05 3.50 3.50 3.55 3.55 3.61 3.61 3.72 3.72
Y: -0.43 -0.34 -0.34 -0.26 -0.24 -0.20 -0.16 -0.08 3.46 3.47 3.51 3.52 3.55 3.56 3.61 3.63
Z: -0.34 -0.26 -0.25 -0.23 -0.21 -0.12 -0.09 -0.02 3.50 3.51 3.53 3.54 3.61 3.62 3.71 3.73
R: -0.41 -0.41 -0.33 -0.33 -0.23 -0.23 -0.13 -0.13 3.46 3.46 3.51 3.51 3.56 3.56 3.62 3.62
T: -0.40 -0.35 -0.34 -0.27 -0.25 -0.19 -0.17 -0.07 3.46 3.47 3.51 3.52 3.55 3.56 3.61 3.63
U: -0.33 -0.33 -0.24 -0.24 -0.14 -0.14 -0.05 -0.05 3.50 3.50 3.55 3.55 3.61 3.61 3.72 3.72
V: -0.43 -0.42 -0.33 -0.33 -0.24 -0.24 -0.12 -0.12 3.46 3.46 3.51 3.51 3.57 3.57 3.62 3.62
0.2 of the way from Γ to X: -0.35 -0.29 -0.26 -0.24 -0.20 -0.13 -0.09 0.00 3.50 3.51 3.54 3.54 3.61 3.62 3.71 3.73
0.4 of the way from Γ to X: -0.34 -0.32 -0.26 -0.24 -0.19 -0.12 -0.08 -0.01 3.50 3.51 3.54 3.55 3.61 3.62 3.71 3.73
0.6 of the way from Γ to X: -0.34 -0.33 -0.26 -0.24 -0.17 -0.11 -0.07 -0.02 3.50 3.51 3.55 3.55 3.61 3.61 3.71 3.73
0.8 of the way from Γ to X: -0.33 -0.33 -0.25 -0.24 -0.16 -0.12 -0.06 -0.04 3.50 3.50 3.55 3.55 3.61 3.61 3.72 3.72
0.2 of the way from Y to Γ: -0.42 -0.34 -0.31 -0.24 -0.21 -0.19 -0.14 -0.07 3.47 3.47 3.51 3.52 3.55 3.56 3.62 3.64
0.4 of the way from Y to Γ: -0.39 -0.33 -0.28 -0.23 -0.18 -0.15 -0.08 -0.07 3.49 3.49 3.52 3.53 3.56 3.56 3.65 3.66
0.6 of the way from Y to Γ: -0.37 -0.31 -0.26 -0.22 -0.18 -0.11 -0.07 -0.02 3.50 3.51 3.53 3.54 3.58 3.58 3.68 3.69
0.8 of the way from Y to Γ: -0.36 -0.27 -0.25 -0.24 -0.19 -0.11 -0.08 0.00 3.51 3.51 3.54 3.54 3.60 3.61 3.70 3.72
0.2 of the way from Γ to Z: -0.35 -0.27 -0.26 -0.24 -0.20 -0.13 -0.09 0.00 3.50 3.51 3.54 3.54 3.61 3.62 3.71 3.73
0.4 of the way from Γ to Z: -0.35 -0.26 -0.26 -0.24 -0.20 -0.13 -0.09 -0.01 3.50 3.51 3.54 3.54 3.61 3.62 3.71 3.73
0.6 of the way from Γ to Z: -0.35 -0.26 -0.26 -0.23 -0.20 -0.13 -0.09 -0.01 3.50 3.51 3.54 3.54 3.61 3.62 3.71 3.73
0.8 of the way from Γ to Z: -0.34 -0.26 -0.25 -0.23 -0.20 -0.12 -0.09 -0.02 3.50 3.51 3.53 3.54 3.61 3.62 3.71 3.73
0.2 of the way from R to Γ: -0.41 -0.36 -0.33 -0.29 -0.24 -0.18 -0.17 -0.07 3.47 3.47 3.51 3.51 3.56 3.56 3.63 3.63
0.4 of the way from R to Γ: -0.40 -0.33 -0.28 -0.26 -0.19 -0.15 -0.12 -0.03 3.49 3.49 3.52 3.53 3.56 3.56 3.65 3.66
0.6 of the way from R to Γ: -0.35 -0.32 -0.25 -0.23 -0.15 -0.13 -0.05 -0.04 3.51 3.51 3.53 3.53 3.57 3.58 3.69 3.69
0.8 of the way from R to Γ: -0.36 -0.27 -0.25 -0.24 -0.18 -0.11 -0.07 -0.01 3.51 3.51 3.54 3.54 3.60 3.61 3.70 3.72
0.2 of the way from Γ to T: -0.36 -0.27 -0.25 -0.24 -0.19 -0.11 -0.08 -0.01 3.51 3.51 3.54 3.54 3.60 3.61 3.70 3.72
0.4 of the way from Γ to T: -0.36 -0.31 -0.25 -0.22 -0.18 -0.12 -0.07 -0.03 3.50 3.51 3.53 3.54 3.57 3.58 3.68 3.69
0.6 of the way from Γ to T: -0.37 -0.33 -0.27 -0.22 -0.19 -0.17 -0.08 -0.07 3.49 3.49 3.52 3.53 3.56 3.56 3.65 3.66
0.8 of the way from Γ to T: -0.39 -0.34 -0.32 -0.25 -0.22 -0.19 -0.15 -0.07 3.46 3.48 3.51 3.52 3.55 3.56 3.62 3.64
0.2 of the way from U to Γ: -0.34 -0.33 -0.25 -0.23 -0.16 -0.13 -0.06 -0.04 3.50 3.50 3.55 3.55 3.61 3.61 3.72 3.72
0.4 of the way from U to Γ: -0.34 -0.32 -0.26 -0.23 -0.18 -0.11 -0.07 -0.03 3.50 3.50 3.54 3.55 3.61 3.61 3.71 3.73
0.6 of the way from U to Γ: -0.35 -0.32 -0.26 -0.23 -0.19 -0.11 -0.08 -0.02 3.50 3.50 3.54 3.55 3.61 3.62 3.71 3.73
0.8 of the way from U to Γ: -0.35 -0.29 -0.26 -0.23 -0.20 -0.12 -0.09 -0.01 3.50 3.51 3.54 3.54 3.61 3.62 3.71 3.73
0.2 of the way from Γ to V: -0.35 -0.28 -0.25 -0.24 -0.18 -0.11 -0.07 -0.01 3.51 3.51 3.54 3.54 3.60 3.61 3.70 3.72
0.4 of the way from Γ to V: -0.37 -0.32 -0.26 -0.24 -0.15 -0.12 -0.04 -0.03 3.51 3.51 3.53 3.53 3.58 3.58 3.68 3.69
0.6 of the way from Γ to V: -0.41 -0.35 -0.29 -0.26 -0.17 -0.15 -0.11 -0.03 3.49 3.49 3.52 3.53 3.56 3.56 3.65 3.66
0.8 of the way from Γ to V: -0.44 -0.37 -0.33 -0.30 -0.23 -0.19 -0.16 -0.07 3.47 3.47 3.51 3.52 3.56 3.56 3.63 3.63
The density of states per eV and atom, smeared by 0.1 eV, against the energy in eV from the valence top. An orbital's share counts only what lies in the atoms' spheres. Energies with no states are left out. Columns: total, Al s, Sc d, Br p, Br d, Pb s, Pb p.
-7.2: 0.03 0.00 0.00 0.00 0.00 0.01 0.00
-7.0: 0.36 0.00 0.00 0.02 0.00 0.21 0.00
-6.8: 0.36 0.00 0.00 0.02 0.00 0.21 0.00
-6.6: 0.03 0.00 0.00 0.00 0.00 0.02 0.00
-5.0: 0.16 0.02 0.00 0.06 0.00 0.00 0.00
-4.8: 0.41 0.06 0.00 0.14 0.00 0.00 0.00
-4.6: 0.19 0.03 0.00 0.07 0.00 0.00 0.00
-3.6: 0.01 0.00 0.00 0.00 0.00 0.00 0.00
-3.4: 0.21 0.00 0.00 0.09 0.00 0.00 0.00
-3.2: 0.88 0.00 0.00 0.40 0.00 0.00 0.01
-3.0: 1.15 0.00 0.00 0.53 0.00 0.00 0.01
-2.8: 1.11 0.00 0.01 0.52 0.00 0.00 0.01
-2.6: 1.15 0.00 0.01 0.55 0.00 0.00 0.02
-2.4: 0.95 0.00 0.01 0.46 0.00 0.00 0.02
-2.2: 0.85 0.00 0.01 0.43 0.00 0.00 0.01
-2.0: 1.12 0.00 0.03 0.58 0.00 0.00 0.01
-1.8: 1.33 0.00 0.04 0.71 0.00 0.00 0.01
-1.6: 1.49 0.00 0.03 0.81 0.00 0.00 0.01
-1.4: 1.42 0.00 0.02 0.80 0.00 0.01 0.01
-1.2: 1.38 0.00 0.01 0.80 0.00 0.01 0.01
-1.0: 1.48 0.00 0.01 0.88 0.00 0.01 0.01
-0.8: 1.64 0.00 0.01 1.00 0.00 0.01 0.00
-0.6: 1.57 0.00 0.01 0.98 0.00 0.01 0.00
-0.4: 1.13 0.00 0.01 0.71 0.00 0.02 0.00
-0.2: 0.79 0.00 0.00 0.48 0.00 0.04 0.00
0.0: 0.32 0.00 0.00 0.19 0.00 0.03 0.00
0.2: 0.01 0.00 0.00 0.01 0.00 0.00 0.00
3.2: 0.01 0.00 0.00 0.00 0.00 0.00 0.00
3.4: 0.41 0.00 0.25 0.02 0.01 0.00 0.01
3.6: 1.03 0.00 0.63 0.05 0.02 0.00 0.01
3.8: 0.74 0.00 0.48 0.04 0.01 0.00 0.01
4.0: 0.12 0.00 0.08 0.01 0.00 0.00 0.00
4.2: 0.05 0.00 0.00 0.01 0.00 0.00 0.01
4.4: 0.38 0.00 0.03 0.04 0.01 0.00 0.10
4.6: 0.56 0.00 0.08 0.07 0.01 0.00 0.13
4.8: 0.94 0.00 0.30 0.11 0.02 0.00 0.15
5.0: 1.05 0.00 0.40 0.14 0.03 0.00 0.14
5.2: 0.74 0.00 0.19 0.12 0.02 0.00 0.14
5.4: 0.15 0.00 0.01 0.02 0.00 0.00 0.03
5.6: 0.17 0.03 0.00 0.04 0.01 0.00 0.01
5.8: 0.33 0.06 0.00 0.08 0.02 0.00 0.01
6.0: 0.21 0.04 0.00 0.05 0.01 0.00 0.00
6.2: 0.07 0.00 0.00 0.01 0.00 0.00 0.00
6.4: 0.29 0.00 0.00 0.03 0.02 0.00 0.01
6.6: 0.28 0.00 0.00 0.03 0.02 0.00 0.01
6.8: 0.38 0.00 0.00 0.03 0.03 0.00 0.01
7.0: 0.47 0.00 0.00 0.05 0.03 0.00 0.01
7.2: 0.55 0.00 0.00 0.06 0.04 0.00 0.01
7.4: 0.53 0.00 0.00 0.06 0.04 0.00 0.01
7.6: 0.27 0.00 0.00 0.03 0.02 0.00 0.00
7.8: 0.38 0.00 0.00 0.03 0.02 0.00 0.01
8.0: 0.57 0.00 0.01 0.04 0.04 0.00 0.01
8.2: 0.69 0.00 0.01 0.05 0.06 0.00 0.01
8.4: 0.76 0.00 0.01 0.05 0.07 0.00 0.01
8.6: 0.80 0.00 0.01 0.06 0.08 0.00 0.01
8.8: 0.88 0.00 0.01 0.07 0.09 0.00 0.01
9.0: 0.80 0.00 0.01 0.06 0.08 0.00 0.01
9.2: 0.84 0.00 0.01 0.06 0.09 0.00 0.01
9.4: 0.95 0.00 0.01 0.07 0.11 0.00 0.01
9.6: 0.97 0.00 0.01 0.08 0.11 0.00 0.01
9.8: 0.91 0.00 0.01 0.07 0.11 0.00 0.01
10.0: 0.87 0.00 0.01 0.07 0.10 0.00 0.01
10.2: 0.78 0.00 0.01 0.07 0.10 0.00 0.00

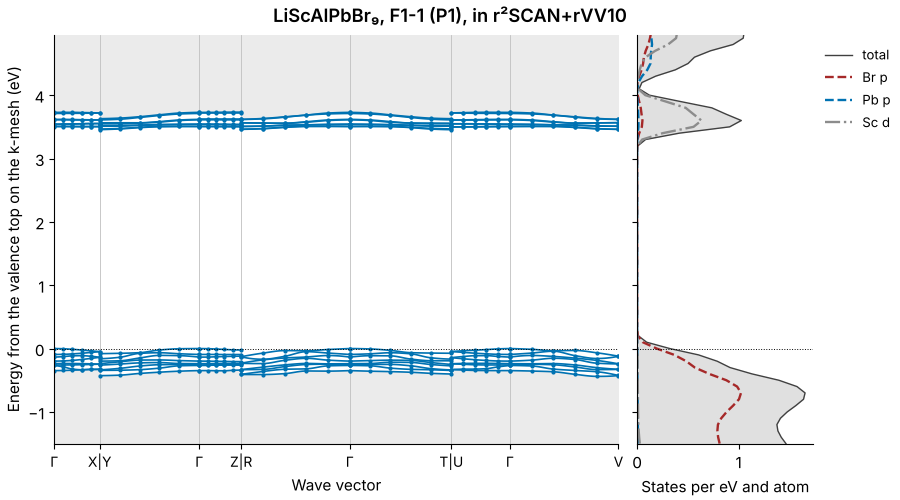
Bands and density of states of F1-1, in its cell of 52 atoms. The gap is 3.45 eV and indirect. The valence top lies at Γ with most weight on Br p, and the conduction bottom at k = (0.50, 0.00, 0.50) in the calculated cell's axes with most on Sc d. Dots are calculated levels and lines join them in order of energy; only 16 bands round the valence top were kept, and any others lie in the grey areas.

F1-SQS, a special quasirandom structure of polymorph F1, has 52 atoms in the cell that was calculated.
Relaxed:
P1; a 10.028, b 10.189, c 16.341, α 76.0, β 89.8, γ 86.5
Li 0.834 0.304 0.464
Li 0.249 0.391 0.198
Li 0.383 0.590 0.009
Li 0.711 0.874 0.217
Sc 0.077 0.717 0.117
Sc 0.692 0.464 0.902
Sc 0.538 0.230 0.130
Sc 0.205 0.958 0.893
Al 0.216 0.598 0.608
Al 0.096 0.157 0.386
Al 0.710 0.085 0.623
Al 0.624 0.635 0.398
Pb 0.897 0.105 0.030
Pb 0.019 0.325 0.766
Pb 0.291 0.851 0.339
Pb 0.513 0.810 0.768
Br 0.084 0.622 0.723
Br 0.041 0.780 0.263
Br 0.727 0.428 0.752
Br 0.781 0.131 0.193
Br 0.125 0.703 0.956
Br 0.099 0.712 0.487
Br 0.919 0.177 0.620
Br 0.310 0.328 0.060
Br 0.237 0.368 0.618
Br 0.001 0.479 0.155
Br 0.763 0.709 0.867
Br 0.073 0.380 0.394
Br 0.953 0.392 0.935
Br 0.409 0.558 0.406
Br 0.761 0.530 0.510
Br 0.640 0.477 0.064
Br 0.438 0.533 0.861
Br 0.711 0.604 0.273
Br 0.593 0.104 0.742
Br 0.478 0.285 0.269
Br 0.229 0.938 0.741
Br 0.326 0.638 0.159
Br 0.619 0.200 0.967
Br 0.594 0.206 0.505
Br 0.421 0.688 0.610
Br 0.824 0.822 0.076
Br 0.741 0.859 0.625
Br 0.473 0.974 0.167
Br 0.269 0.206 0.861
Br 0.603 0.866 0.390
Br 0.450 0.860 0.938
Br 0.896 0.064 0.419
Br 0.273 0.039 0.467
Br 0.172 0.972 0.058
Br 0.945 0.038 0.861
Br 0.146 0.135 0.250
Li has 5 or 6 Br at 2.55–3.00 Å; Sc has 6 Br at 2.51–2.86 Å; Al has 4 Br at 2.28–2.34 Å; Pb has 6 or 7 Br at 2.94–3.36 Å.
By those neighbours, the Li polyhedra share edges with one another and form isolated groups; the Sc polyhedra share edges with one another and form isolated groups; no two Al share an anion; the Pb polyhedra share edges with one another and form isolated groups. All the bonds between cations and anions together form a three-dimensional network.
Volume 31.10 Å³/atom. Energy +15.0 meV/atom above DFT's lowest, where the learned potential had +16.4 above its own lowest of these.
On the final k-mesh, 3×3×2, the largest force is 0.019 eV/Å.
The gap is 3.36 eV, and the smallest direct one 3.37 eV.
The valence top lies at k = (0.000, 0.000, 0.000) in the calculated cell's axes, and is, by the weights at the k-mesh's own edge, 79% Br p and 19% Pb s. Its inverse masses along x, y and z are 0.33, 0.63 and 0.16 per electron mass.
The conduction bottom lies at k = (0.000, 0.333, 0.000) in the calculated cell's axes, and is, by the weights at the k-mesh's own edge, 85% Sc d, 6% Br p and 5% Pb p. Its inverse masses along x, y and z are 0.12, 0.05 and 0.06 per electron mass.
The relaxation and the bands in r²SCAN+rVV10 took 57.52 CPU core-hours.
In our DFT code, on that code's own k-mesh, r²SCAN without rVV10 gives a gap of 3.36 eV and the hybrid with 28.4% exact exchange 5.25 eV. That share is 1/ε∞, with ε∞ = 3.53 from r²SCAN's linear response for F1-1, since this one's own ε∞ wasn't calculated. Adding the shift gives 5.25 eV.

F2-1, one ordering of polymorph F2, has 26 atoms in the cell that was calculated.
Its relaxation, from the learned potential's structure, with the volume in Å³/atom, the pressure in GPa, the largest force in eV/Å and the energy in meV/atom above the last step's:
30.580 +0.59 0.159 +0.96
31.195 +0.31 0.156 +0.76
30.993 +0.01 0.013 0.00
Relaxed:
P1; a 6.841, b 7.279, c 16.645, α 83.3, β 78.3, γ 86.8
Li 0.346 0.675 0.490
Li 0.601 0.073 0.995
Sc 0.154 0.232 0.889
Sc 0.043 0.903 0.102
Al 0.406 0.298 0.390
Al 0.779 0.862 0.604
Pb 0.499 0.755 0.225
Pb 0.699 0.377 0.764
Br 0.266 0.387 0.275
Br 0.108 0.203 0.741
Br 0.087 0.931 0.251
Br 0.500 0.038 0.852
Br 0.225 0.227 0.044
Br 0.184 0.344 0.509
Br 0.531 0.995 0.389
Br 0.796 0.398 0.928
Br 0.661 0.500 0.385
Br 0.318 0.548 0.852
Br 0.878 0.586 0.140
Br 0.659 0.163 0.607
Br 0.400 0.737 0.063
Br 0.505 0.674 0.617
Br 0.999 0.843 0.480
Br 0.971 0.907 0.948
Br 0.697 0.098 0.139
Br 0.930 0.749 0.713
Li has 5 or 6 Br at 2.56–2.90 Å; Sc has 6 Br at 2.57–2.72 Å; Al has 4 Br at 2.30–2.34 Å; Pb has 7 Br at 2.93–3.49 Å.
By those neighbours, no two Li share an anion; the Sc polyhedra share edges with one another and form isolated groups; no two Al share an anion; no two Pb share an anion. All the bonds between cations and anions together form a three-dimensional network.

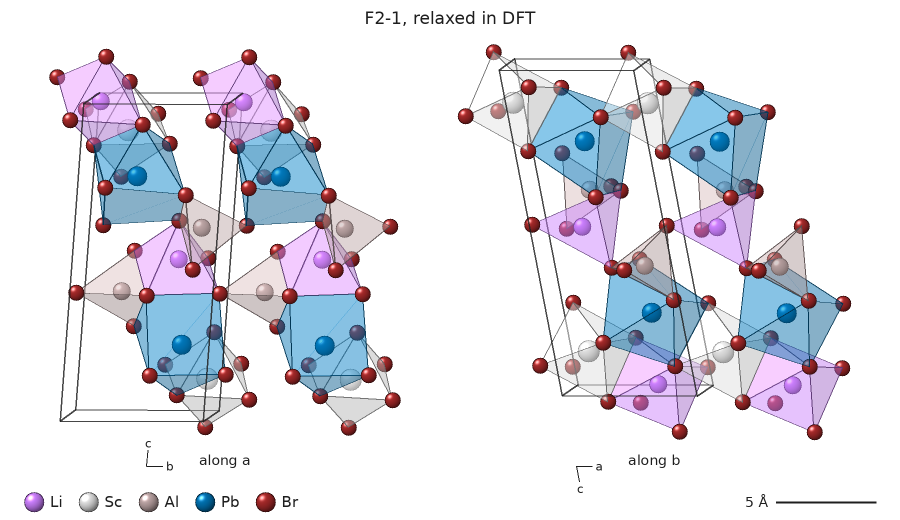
F2-1, relaxed in DFT, seen along a (left) and along b (right), with its conventional cell outlined. Polyhedra are drawn round Li, Sc, Al and Pb.

Volume 30.99 Å³/atom. Energy +3.1 meV/atom above DFT's lowest, where the learned potential had +2.9 above its own lowest of these.
On the final k-mesh, 4×3×2, the largest force is 0.014 eV/Å.
The gap is 3.49 eV, and the smallest direct one 3.53 eV.
The valence top lies at Γ, and is, by the weights at the k-mesh's own edge, 84% Br p and 14% Pb s. Its inverse masses along x, y and z are 0.20, 0.56 and 0.37 per electron mass.
The conduction bottom lies at Y, and is, by the weights at the k-mesh's own edge, 87% Sc d, 6% Br p and 4% Pb p. Its inverse masses along x, y and z are 0.42, 0.06 and 0.01 per electron mass.
The relaxation and the bands in r²SCAN+rVV10 took 27.52 CPU core-hours.
In our DFT code, on that code's own k-mesh, r²SCAN without rVV10 gives a gap of 3.50 eV and the hybrid with 28.4% exact exchange 5.60 eV. That share is 1/ε∞, with ε∞ = 3.53 from r²SCAN's linear response for F1-1, since this one's own ε∞ wasn't calculated. Adding the shift gives 5.58 eV.
The bands nearest the valence top, in eV from it:
Γ: -0.30 -0.25 -0.10 0.00 3.53 3.57 3.64 3.68
X: -0.34 -0.27 -0.19 -0.11 3.53 3.56 3.65 3.70
Y: -0.28 -0.24 -0.22 -0.16 3.49 3.54 3.56 3.61
Z: -0.30 -0.25 -0.08 -0.03 3.54 3.56 3.64 3.68
R: -0.44 -0.37 -0.15 -0.10 3.49 3.54 3.57 3.60
T: -0.28 -0.24 -0.23 -0.17 3.49 3.54 3.56 3.61
U: -0.34 -0.28 -0.20 -0.10 3.52 3.56 3.65 3.70
V: -0.43 -0.36 -0.15 -0.11 3.49 3.55 3.57 3.60
0.5 of the way from Γ to X: -0.29 -0.28 -0.11 -0.05 3.53 3.57 3.65 3.69
0.5 of the way from Y to Γ: -0.31 -0.24 -0.07 -0.05 3.53 3.57 3.57 3.65
0.5 of the way from Γ to Z: -0.30 -0.25 -0.09 -0.01 3.54 3.56 3.64 3.68
0.5 of the way from R to Γ: -0.36 -0.24 -0.17 -0.13 3.52 3.56 3.59 3.65
0.5 of the way from Γ to T: -0.30 -0.24 -0.09 -0.05 3.53 3.56 3.57 3.65
0.5 of the way from U to Γ: -0.30 -0.28 -0.12 -0.05 3.52 3.57 3.65 3.68
0.5 of the way from Γ to V: -0.38 -0.25 -0.15 -0.13 3.52 3.56 3.59 3.65
The density of states per eV and atom, smeared by 0.1 eV, against the energy in eV from the valence top. An orbital's share counts only what lies in the atoms' spheres. Energies with no states are left out. Columns: total, Al s, Sc d, Br p, Pb s, Pb p.
-7.2: 0.01 0.00 0.00 0.00 0.01 0.00
-7.0: 0.38 0.00 0.00 0.03 0.22 0.00
-6.8: 0.37 0.00 0.00 0.02 0.21 0.00
-6.6: 0.01 0.00 0.00 0.00 0.00 0.00
-5.0: 0.21 0.03 0.00 0.07 0.00 0.00
-4.8: 0.51 0.08 0.00 0.18 0.00 0.00
-4.6: 0.04 0.01 0.00 0.02 0.00 0.00
-3.4: 0.21 0.00 0.00 0.10 0.00 0.00
-3.2: 0.96 0.00 0.00 0.44 0.00 0.01
-3.0: 1.24 0.00 0.01 0.57 0.00 0.01
-2.8: 1.03 0.00 0.01 0.48 0.00 0.01
-2.6: 1.11 0.00 0.01 0.53 0.00 0.02
-2.4: 0.88 0.00 0.01 0.43 0.00 0.02
-2.2: 0.88 0.00 0.02 0.44 0.00 0.01
-2.0: 1.23 0.00 0.03 0.63 0.00 0.01
-1.8: 1.31 0.00 0.04 0.70 0.00 0.01
-1.6: 1.45 0.00 0.03 0.79 0.00 0.01
-1.4: 1.44 0.00 0.02 0.81 0.00 0.01
-1.2: 1.42 0.00 0.01 0.82 0.01 0.01
-1.0: 1.50 0.00 0.01 0.90 0.01 0.01
-0.8: 1.63 0.00 0.01 1.00 0.01 0.01
-0.6: 1.50 0.00 0.01 0.94 0.01 0.00
-0.4: 1.04 0.00 0.00 0.66 0.01 0.00
-0.2: 0.79 0.00 0.01 0.49 0.04 0.00
0.0: 0.34 0.00 0.00 0.20 0.03 0.00
0.2: 0.01 0.00 0.00 0.01 0.00 0.00
3.4: 0.32 0.00 0.19 0.02 0.00 0.00
3.6: 1.15 0.00 0.71 0.06 0.00 0.02
3.8: 0.71 0.00 0.46 0.03 0.00 0.01
4.0: 0.12 0.00 0.08 0.01 0.00 0.00
4.2: 0.04 0.00 0.00 0.00 0.00 0.01
4.4: 0.36 0.00 0.02 0.04 0.00 0.09
4.6: 0.61 0.00 0.08 0.07 0.00 0.15
4.8: 0.93 0.00 0.27 0.11 0.00 0.16
5.0: 1.03 0.00 0.42 0.13 0.00 0.12
5.2: 0.80 0.00 0.20 0.12 0.00 0.15
5.4: 0.15 0.01 0.01 0.03 0.00 0.02
5.6: 0.25 0.04 0.00 0.05 0.00 0.01
5.8: 0.30 0.05 0.00 0.07 0.00 0.01
6.0: 0.13 0.02 0.00 0.03 0.00 0.00

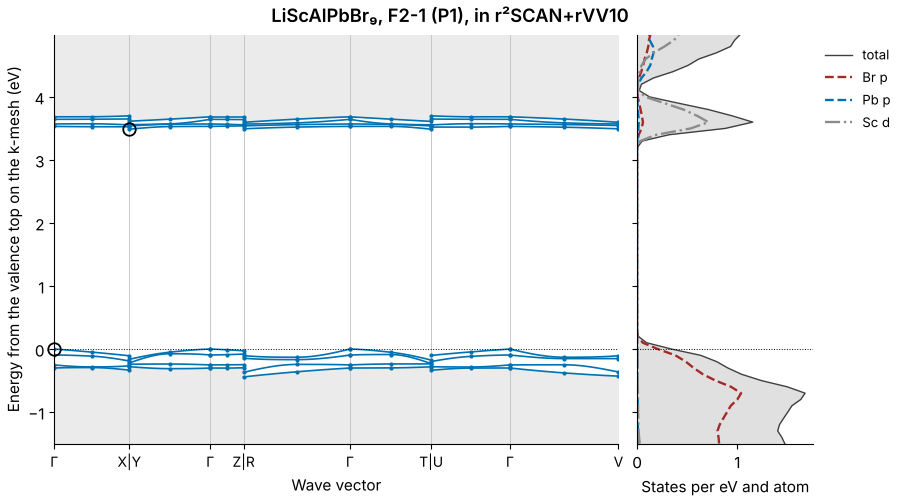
Bands and density of states of F2-1, in its cell of 26 atoms. The gap is 3.49 eV and indirect. The valence top lies at Γ with most weight on Br p, and the conduction bottom at Y with most on Sc d. Dots are calculated levels and lines join them in order of energy; only 8 bands round the valence top were kept, and any others lie in the grey areas. Rings mark the band edges.

F2-2, an ordered state of polymorph S16, has 26 atoms in the cell that was calculated.
Its relaxation, from the learned potential's structure, with the volume in Å³/atom, the pressure in GPa, the largest force in eV/Å and the energy in meV/atom above the last step's:
30.362 +0.61 0.149 +0.98
30.974 +0.34 0.144 +0.69
30.839 +0.02 0.010 0.00
Relaxed:
P1; a 6.889, b 7.417, c 15.985, α 86.0, β 79.8, γ 89.4
Li 0.612 0.104 0.982
Li 0.684 0.385 0.789
Sc 0.155 0.253 0.879
Sc 0.061 0.947 0.096
Al 0.425 0.363 0.376
Al 0.753 0.726 0.606
Pb 0.234 0.541 0.638
Pb 0.519 0.819 0.225
Br 0.297 0.449 0.255
Br 0.051 0.210 0.728
Br 0.120 0.987 0.249
Br 0.494 0.086 0.831
Br 0.248 0.271 0.033
Br 0.173 0.296 0.491
Br 0.625 0.115 0.365
Br 0.818 0.416 0.927
Br 0.598 0.615 0.401
Br 0.333 0.562 0.816
Br 0.885 0.642 0.137
Br 0.481 0.905 0.605
Br 0.409 0.792 0.051
Br 0.665 0.417 0.610
Br 0.015 0.796 0.501
Br 0.984 0.934 0.934
Br 0.732 0.140 0.129
Br 0.867 0.734 0.735
Li has 6 Br at 2.55–2.90 Å; Sc has 6 Br at 2.57–2.78 Å; Al has 4 Br at 2.28–2.37 Å; Pb has 7 Br at 2.94–3.41 Å.
By those neighbours, the Li polyhedra share edges with one another and form isolated groups; the Sc polyhedra share edges with one another and form isolated groups; no two Al share an anion; no two Pb share an anion. All the bonds between cations and anions together form a three-dimensional network.

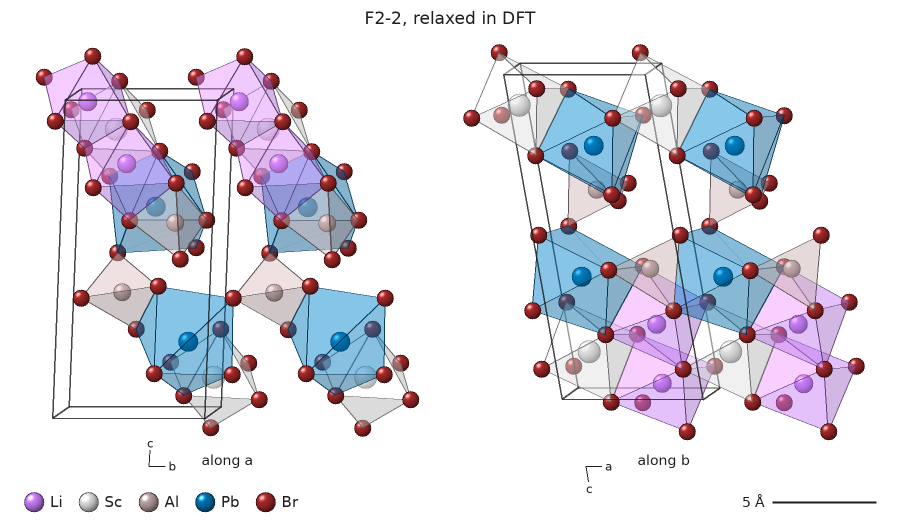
F2-2, relaxed in DFT, seen along a (left) and along b (right), with its conventional cell outlined. Polyhedra are drawn round Li, Sc, Al and Pb.

Volume 30.84 Å³/atom. Energy +4.1 meV/atom above DFT's lowest, where the learned potential had +6.0 above its own lowest of these.
On the final k-mesh, 4×3×2, the largest force is 0.014 eV/Å.
The gap is 3.27 eV, and direct.
The valence top lies at Z, and is, by the weights at the k-mesh's own edge, 86% Br p and 12% Pb s. Its inverse masses along x, y and z are -0.06, -0.09 and 0.09 per electron mass.
The conduction bottom lies at Z, and is, by the weights at the k-mesh's own edge, 86% Sc d, 7% Br p and 3% Pb p. Its inverse masses along x, y and z are 0.07, 0.06 and 0.30 per electron mass.
The relaxation and the bands in r²SCAN+rVV10 took 23.75 CPU core-hours.
In our DFT code, on that code's own k-mesh, r²SCAN without rVV10 gives a gap of 3.28 eV and the hybrid with 28.4% exact exchange 5.38 eV. That share is 1/ε∞, with ε∞ = 3.53 from r²SCAN's linear response for F1-1, since this one's own ε∞ wasn't calculated. Adding the shift gives 5.37 eV.
The bands nearest the valence top, in eV from it:
Γ: -0.30 -0.26 -0.20 -0.01 3.29 3.47 3.55 3.67
X: -0.50 -0.33 -0.23 -0.04 3.27 3.46 3.58 3.69
Y: -0.40 -0.36 -0.17 -0.14 3.30 3.42 3.46 3.60
Z: -0.28 -0.26 -0.20 0.00 3.27 3.48 3.55 3.68
R_2: -0.48 -0.33 -0.31 -0.07 3.27 3.43 3.48 3.62
T_2: -0.41 -0.36 -0.18 -0.14 3.29 3.41 3.46 3.61
U_2: -0.49 -0.29 -0.22 -0.05 3.29 3.46 3.58 3.69
V_2: -0.49 -0.34 -0.32 -0.07 3.28 3.43 3.48 3.62
0.5 of the way from Γ to X: -0.37 -0.28 -0.22 -0.01 3.28 3.47 3.56 3.69
0.5 of the way from Y to Γ: -0.33 -0.28 -0.18 -0.04 3.30 3.47 3.49 3.64
0.5 of the way from Γ to Z: -0.29 -0.26 -0.20 0.00 3.28 3.47 3.55 3.67
0.5 of the way from R_2 to Γ: -0.40 -0.31 -0.20 -0.08 3.29 3.46 3.50 3.65
0.5 of the way from Γ to T_2: -0.33 -0.28 -0.19 -0.04 3.29 3.47 3.48 3.64
0.5 of the way from U_2 to Γ: -0.39 -0.27 -0.22 -0.02 3.29 3.47 3.56 3.69
0.5 of the way from Γ to V_2: -0.45 -0.30 -0.24 0.00 3.29 3.47 3.50 3.64
The density of states per eV and atom, smeared by 0.1 eV, against the energy in eV from the valence top. An orbital's share counts only what lies in the atoms' spheres. Energies with no states are left out. Columns: total, Sc d, Br p, Pb s, Pb p.
-7.6: 0.03 0.00 0.00 0.02 0.00
-7.4: 0.29 0.00 0.02 0.17 0.00
-7.2: 0.06 0.00 0.00 0.04 0.00
-7.0: 0.04 0.00 0.00 0.02 0.00
-6.8: 0.30 0.00 0.02 0.17 0.00
-6.6: 0.04 0.00 0.00 0.03 0.00
-5.4: 0.12 0.00 0.04 0.00 0.00
-5.2: 0.25 0.00 0.09 0.00 0.00
-5.0: 0.02 0.00 0.01 0.00 0.00
-4.8: 0.19 0.00 0.07 0.00 0.00
-4.6: 0.18 0.00 0.06 0.00 0.00
-4.4: 0.01 0.00 0.00 0.00 0.00
-4.0: 0.01 0.00 0.01 0.00 0.00
-3.8: 0.12 0.00 0.05 0.00 0.00
-3.6: 0.35 0.00 0.16 0.00 0.01
-3.4: 0.57 0.00 0.27 0.00 0.01
-3.2: 0.68 0.00 0.32 0.00 0.01
-3.0: 0.96 0.00 0.45 0.00 0.01
-2.8: 1.04 0.01 0.49 0.00 0.01
-2.6: 1.13 0.01 0.55 0.00 0.01
-2.4: 1.14 0.01 0.57 0.00 0.01
-2.2: 0.99 0.02 0.51 0.00 0.01
-2.0: 1.11 0.03 0.58 0.00 0.01
-1.8: 1.35 0.04 0.72 0.00 0.01
-1.6: 1.42 0.03 0.79 0.00 0.01
-1.4: 1.42 0.02 0.81 0.00 0.01
-1.2: 1.44 0.01 0.84 0.01 0.01
-1.0: 1.43 0.01 0.86 0.01 0.00
-0.8: 1.44 0.01 0.88 0.02 0.00
-0.6: 1.49 0.01 0.93 0.02 0.00
-0.4: 0.98 0.00 0.62 0.01 0.00
-0.2: 0.62 0.00 0.39 0.02 0.00
0.0: 0.29 0.00 0.17 0.02 0.00
0.2: 0.02 0.00 0.01 0.00 0.00
3.0: 0.01 0.00 0.00 0.00 0.00
3.2: 0.23 0.14 0.01 0.00 0.00
3.4: 0.61 0.38 0.03 0.00 0.01
3.6: 0.83 0.51 0.04 0.00 0.02
3.8: 0.74 0.41 0.05 0.00 0.04
4.0: 0.21 0.03 0.02 0.00 0.05
4.2: 0.22 0.02 0.03 0.00 0.06
4.4: 0.54 0.04 0.07 0.00 0.16
4.6: 0.56 0.15 0.07 0.00 0.10
4.8: 0.87 0.38 0.10 0.00 0.08
5.0: 0.81 0.31 0.11 0.00 0.09
5.2: 0.59 0.09 0.10 0.00 0.11
5.4: 0.29 0.01 0.06 0.00 0.03
5.6: 0.08 0.00 0.02 0.00 0.00
5.8: 0.10 0.00 0.02 0.00 0.00
6.0: 0.20 0.00 0.04 0.00 0.00

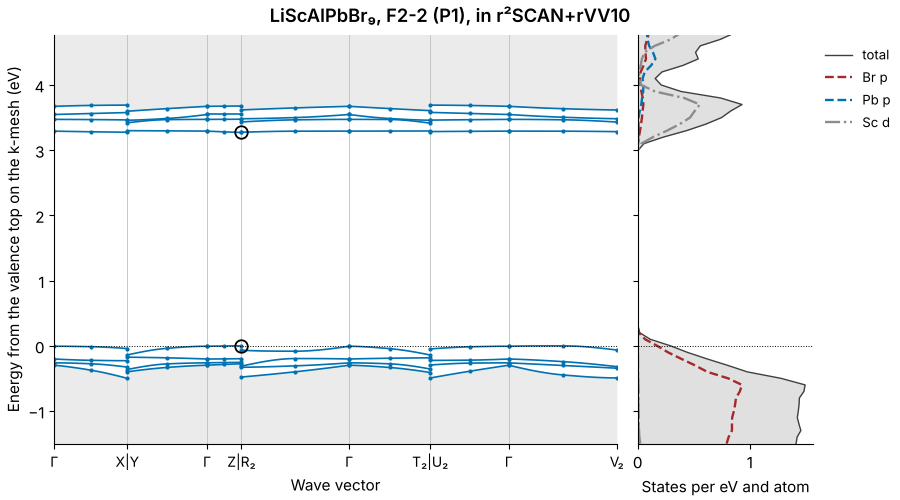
Bands and density of states of F2-2, in its cell of 26 atoms. The gap is 3.27 eV and direct. The valence top lies at Z with most weight on Br p, and the conduction bottom at Z with most on Sc d. Dots are calculated levels and lines join them in order of energy; only 8 bands round the valence top were kept, and any others lie in the grey areas. Rings mark the band edges.

F3-1, one ordering of polymorph F3, has 26 atoms in the cell that was calculated.
Its relaxation, from the learned potential's structure, with the volume in Å³/atom, the pressure in GPa, the largest force in eV/Å and the energy in meV/atom above the last step's:
30.452 +0.59 0.147 +0.93
31.065 +0.32 0.144 +0.75
30.833 +0.02 0.011 0.00
Relaxed:
P-1; a 6.682, b 7.012, c 17.757, α 99.2, β 96.2, γ 99.7
Li 1e 0.500 0.500 0.000
Li 1b 0.000 0.000 0.500
Sc 2i 0.135 0.560 0.610
Al 2i 0.202 0.766 0.096
Pb 2i 0.725 0.868 0.272
Br 2i 0.281 0.786 0.975
Br 2i 0.473 0.485 0.669
Br 2i 0.337 0.903 0.582
Br 2i 0.918 0.218 0.632
Br 2i 0.309 0.487 0.124
Br 2i 0.373 0.031 0.188
Br 2i 0.802 0.638 0.527
Br 2i 0.854 0.762 0.100
Br 2i 0.046 0.734 0.737
Li has 6 Br at 2.68–2.95 Å; Sc has 6 Br at 2.56–2.71 Å; Al has 4 Br at 2.29–2.33 Å; Pb has 6 Br at 2.94–3.26 Å.
By those neighbours, no two Li share an anion; the Sc polyhedra share edges with one another and form isolated groups; no two Al share an anion; no two Pb share an anion. All the bonds between cations and anions together form a three-dimensional network.

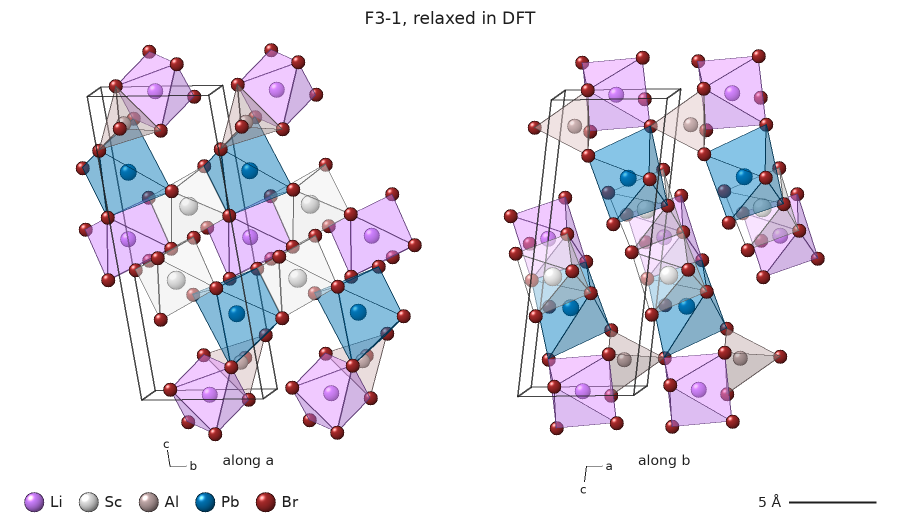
F3-1, relaxed in DFT, seen along a (left) and along b (right), with its conventional cell outlined. Polyhedra are drawn round Li, Sc, Al and Pb.

Volume 30.83 Å³/atom. Energy +5.2 meV/atom above DFT's lowest, where the learned potential had +4.3 above its own lowest of these.
On the final k-mesh, 4×4×2, the largest force is 0.014 eV/Å.
The gap is 3.39 eV, and the smallest direct one 3.51 eV.
The valence top lies at Y, and is, by the weights at the k-mesh's own edge, 85% Br p and 13% Pb s. Its inverse masses along x, y and z are 0.38, 0.20 and 0.54 per electron mass.
The conduction bottom lies at R_2, and is, by the weights at the k-mesh's own edge, 89% Sc d and 6% Br p. Its inverse masses along x, y and z are 0.32, 0.26 and 0.04 per electron mass.
The relaxation and the bands in r²SCAN+rVV10 took 22.68 CPU core-hours.
In our DFT code, on that code's own k-mesh, r²SCAN without rVV10 gives a gap of 3.47 eV and the hybrid with 28.4% exact exchange 5.57 eV. That share is 1/ε∞, with ε∞ = 3.53 from r²SCAN's linear response for F1-1, since this one's own ε∞ wasn't calculated. Adding the shift gives 5.49 eV.
The bands nearest the valence top, in eV from it:
Γ: -0.54 -0.46 -0.45 -0.35 -0.34 -0.22 -0.09 -0.04 3.50 3.54 3.58 3.59 3.70 3.83 4.19 4.44
X: -0.65 -0.57 -0.53 -0.32 -0.32 -0.29 -0.18 -0.09 3.48 3.49 3.56 3.58 3.71 3.79 4.24 4.42
Y: -0.59 -0.52 -0.42 -0.36 -0.33 -0.22 -0.13 0.00 3.52 3.52 3.59 3.59 3.70 3.82 4.23 4.43
Z: -0.60 -0.59 -0.53 -0.42 -0.37 -0.21 -0.17 -0.15 3.40 3.55 3.56 3.59 3.72 3.83 4.33 4.57
R_2: -0.67 -0.63 -0.60 -0.52 -0.52 -0.38 -0.25 -0.14 3.39 3.49 3.51 3.54 3.66 3.79 4.27 4.50
T_2: -0.63 -0.59 -0.55 -0.39 -0.31 -0.27 -0.21 -0.11 3.40 3.56 3.56 3.59 3.71 3.82 4.37 4.49
U_2: -0.70 -0.69 -0.61 -0.53 -0.43 -0.42 -0.23 -0.16 3.39 3.49 3.51 3.54 3.65 3.78 4.24 4.51
V_2: -0.62 -0.57 -0.55 -0.33 -0.30 -0.28 -0.18 -0.10 3.47 3.49 3.57 3.58 3.71 3.79 4.20 4.49
0.5 of the way from Γ to X: -0.66 -0.62 -0.50 -0.40 -0.31 -0.29 -0.11 -0.03 3.49 3.52 3.57 3.59 3.71 3.80 4.20 4.44
0.5 of the way from Y to Γ: -0.55 -0.51 -0.43 -0.35 -0.33 -0.22 -0.12 -0.02 3.51 3.53 3.58 3.59 3.70 3.83 4.21 4.44
0.5 of the way from Γ to Z: -0.58 -0.52 -0.49 -0.40 -0.28 -0.24 -0.10 -0.07 3.47 3.54 3.55 3.59 3.71 3.83 4.29 4.47
0.5 of the way from R_2 to Γ: -0.66 -0.64 -0.50 -0.46 -0.41 -0.31 -0.18 -0.13 3.46 3.51 3.55 3.55 3.69 3.81 4.25 4.46
0.5 of the way from Γ to T_2: -0.60 -0.53 -0.50 -0.35 -0.29 -0.24 -0.12 -0.06 3.47 3.54 3.55 3.59 3.71 3.83 4.29 4.46
0.5 of the way from U_2 to Γ: -0.67 -0.63 -0.51 -0.44 -0.40 -0.31 -0.16 -0.15 3.46 3.51 3.55 3.55 3.69 3.81 4.23 4.49
0.5 of the way from Γ to V_2: -0.64 -0.57 -0.50 -0.38 -0.34 -0.28 -0.10 -0.05 3.48 3.52 3.57 3.59 3.71 3.80 4.18 4.48
The density of states per eV and atom, smeared by 0.1 eV, against the energy in eV from the valence top. An orbital's share counts only what lies in the atoms' spheres. Energies with no states are left out. Columns: total, Al s, Sc d, Br p, Br d, Pb s, Pb p.
-7.2: 0.03 0.00 0.00 0.00 0.00 0.02 0.00
-7.0: 0.55 0.00 0.00 0.04 0.00 0.32 0.00
-6.8: 0.19 0.00 0.00 0.01 0.00 0.11 0.00
-5.0: 0.21 0.03 0.00 0.07 0.00 0.00 0.00
-4.8: 0.48 0.07 0.00 0.17 0.00 0.00 0.00
-4.6: 0.08 0.01 0.00 0.03 0.00 0.00 0.00
-3.6: 0.02 0.00 0.00 0.01 0.00 0.00 0.00
-3.4: 0.25 0.00 0.00 0.11 0.00 0.00 0.00
-3.2: 0.97 0.00 0.00 0.44 0.00 0.00 0.01
-3.0: 1.17 0.00 0.01 0.55 0.00 0.00 0.01
-2.8: 1.15 0.00 0.01 0.54 0.00 0.00 0.02
-2.6: 1.16 0.00 0.01 0.56 0.00 0.00 0.02
-2.4: 0.94 0.00 0.01 0.46 0.00 0.00 0.02
-2.2: 0.87 0.00 0.02 0.43 0.00 0.00 0.01
-2.0: 1.16 0.00 0.03 0.60 0.00 0.00 0.01
-1.8: 1.36 0.00 0.04 0.73 0.00 0.00 0.01
-1.6: 1.41 0.00 0.03 0.77 0.00 0.00 0.01
-1.4: 1.44 0.00 0.02 0.81 0.00 0.00 0.01
-1.2: 1.46 0.00 0.01 0.85 0.00 0.01 0.01
-1.0: 1.52 0.00 0.01 0.91 0.00 0.01 0.01
-0.8: 1.71 0.00 0.01 1.05 0.00 0.01 0.01
-0.6: 1.35 0.00 0.01 0.85 0.00 0.01 0.00
-0.4: 0.94 0.00 0.00 0.59 0.00 0.02 0.00
-0.2: 0.82 0.00 0.01 0.50 0.00 0.04 0.00
0.0: 0.30 0.00 0.00 0.18 0.00 0.02 0.00
0.2: 0.01 0.00 0.00 0.01 0.00 0.00 0.00
3.2: 0.02 0.00 0.01 0.00 0.00 0.00 0.00
3.4: 0.60 0.00 0.37 0.03 0.01 0.00 0.01
3.6: 1.09 0.00 0.68 0.05 0.02 0.00 0.01
3.8: 0.53 0.00 0.35 0.03 0.01 0.00 0.00
4.0: 0.07 0.00 0.04 0.00 0.00 0.00 0.01
4.2: 0.25 0.00 0.01 0.03 0.01 0.00 0.07
4.4: 0.44 0.00 0.04 0.05 0.01 0.00 0.12
4.6: 0.77 0.00 0.14 0.10 0.02 0.00 0.17
4.8: 0.80 0.00 0.33 0.09 0.02 0.00 0.09
5.0: 0.81 0.00 0.36 0.11 0.02 0.00 0.07
5.2: 0.65 0.01 0.12 0.10 0.02 0.00 0.13
5.4: 0.15 0.00 0.02 0.02 0.00 0.00 0.03
5.6: 0.20 0.03 0.00 0.04 0.01 0.00 0.01
5.8: 0.34 0.05 0.00 0.07 0.02 0.00 0.02
6.0: 0.19 0.03 0.00 0.04 0.01 0.00 0.01
6.2: 0.05 0.00 0.00 0.01 0.00 0.00 0.00
6.4: 0.28 0.00 0.00 0.03 0.02 0.00 0.00
6.6: 0.35 0.00 0.00 0.03 0.02 0.00 0.01
6.8: 0.43 0.01 0.00 0.05 0.03 0.00 0.01
7.0: 0.40 0.00 0.00 0.05 0.03 0.00 0.00
7.2: 0.51 0.00 0.00 0.06 0.04 0.00 0.01
7.4: 0.40 0.00 0.00 0.04 0.03 0.00 0.01
7.6: 0.41 0.00 0.00 0.03 0.03 0.00 0.00
7.8: 0.50 0.00 0.01 0.04 0.04 0.00 0.01
8.0: 0.71 0.00 0.01 0.05 0.05 0.00 0.01
8.2: 0.73 0.00 0.01 0.05 0.06 0.00 0.01
8.4: 0.73 0.00 0.01 0.05 0.06 0.00 0.01
8.6: 0.76 0.00 0.01 0.05 0.07 0.00 0.01

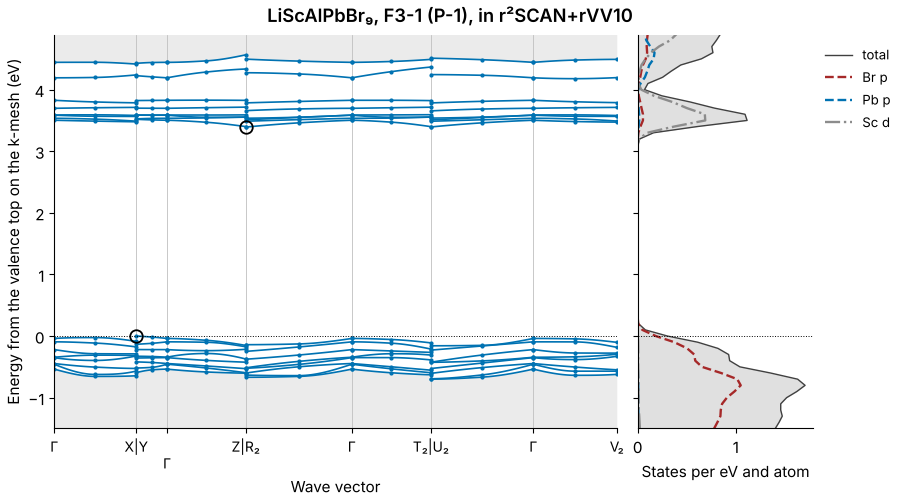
Bands and density of states of F3-1, in its cell of 26 atoms. The gap is 3.39 eV and indirect. The valence top lies at Y with most weight on Br p, and the conduction bottom at R₂ with most on Sc d. Dots are calculated levels and lines join them in order of energy; only 16 bands round the valence top were kept, and any others lie in the grey areas. Rings mark the band edges.

S10, an ordered state, has 26 atoms in the cell that was calculated.
Its relaxation, from the learned potential's structure, with the volume in Å³/atom, the pressure in GPa, the largest force in eV/Å and the energy in meV/atom above the last step's:
30.841 +0.56 0.142 +0.86
31.462 +0.30 0.138 +0.68
31.250 +0.01 0.010 0.00
Relaxed:
P1; a 6.895, b 6.948, c 17.533, α 96.6, β 96.0, γ 100.9
Li 0.603 0.461 0.027
Li 0.997 0.998 0.501
Sc 0.126 0.552 0.610
Sc 0.867 0.448 0.390
Al 0.211 0.780 0.091
Al 0.794 0.231 0.897
Pb 0.726 0.888 0.273
Pb 0.256 0.113 0.729
Br 0.221 0.856 0.970
Br 0.455 0.479 0.672
Br 0.535 0.515 0.327
Br 0.322 0.900 0.580
Br 0.913 0.201 0.632
Br 0.330 0.496 0.110
Br 0.374 0.035 0.186
Br 0.800 0.629 0.527
Br 0.879 0.715 0.119
Br 0.028 0.709 0.737
Br 0.962 0.287 0.262
Br 0.125 0.311 0.880
Br 0.190 0.369 0.472
Br 0.655 0.508 0.889
Br 0.767 0.159 0.022
Br 0.076 0.798 0.367
Br 0.667 0.099 0.421
Br 0.629 0.972 0.805
Li has 4 or 6 Br at 2.53–2.80 Å; Sc has 6 Br at 2.57–2.72 Å; Al has 4 Br at 2.25–2.36 Å; Pb has 6 Br at 2.92–3.20 Å.
By those neighbours, no two Li share an anion; the Sc polyhedra share edges with one another and form isolated groups; no two Al share an anion; no two Pb share an anion. All the bonds between cations and anions together form a three-dimensional network.

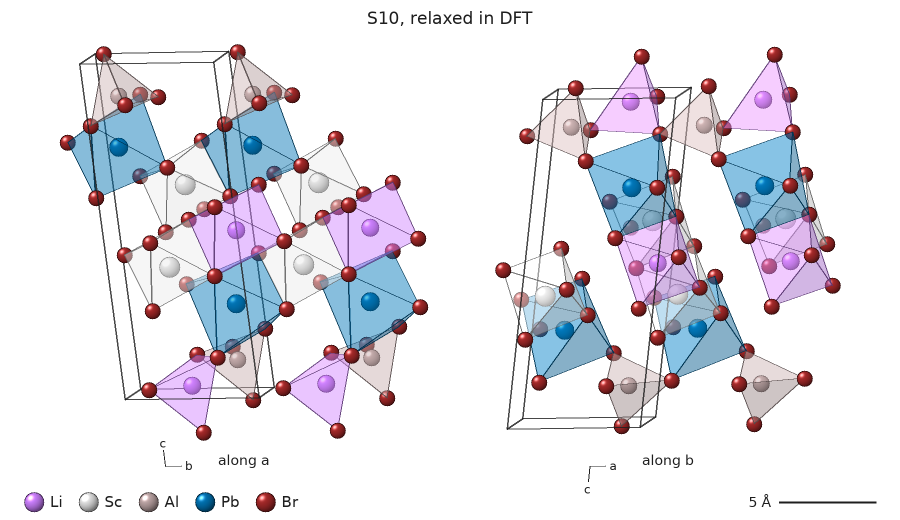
S10, relaxed in DFT, seen along a (left) and along b (right), with its conventional cell outlined. Polyhedra are drawn round Li, Sc, Al and Pb.

Volume 31.25 Å³/atom. Energy +6.0 meV/atom above DFT's lowest, where the learned potential had +4.6 above its own lowest of these.
On the final k-mesh, 4×4×2, the largest force is 0.012 eV/Å.
The gap is 3.33 eV, and the smallest direct one 3.44 eV.
The valence top lies at Y, and is, by the weights at the k-mesh's own edge, 82% Br p and 16% Pb s. Its inverse masses along x, y and z are 0.29, 0.10 and 0.37 per electron mass.
The conduction bottom lies at R_2, and is, by the weights at the k-mesh's own edge, 89% Sc d and 6% Br p. Its inverse masses along x, y and z are 0.26, 0.28 and 0.01 per electron mass.
The relaxation and the bands in r²SCAN+rVV10 took 15.93 CPU core-hours.
In our DFT code, on that code's own k-mesh, r²SCAN without rVV10 gives a gap of 3.39 eV and the hybrid with 28.4% exact exchange 5.47 eV. That share is 1/ε∞, with ε∞ = 3.53 from r²SCAN's linear response for F1-1, since this one's own ε∞ wasn't calculated. Adding the shift gives 5.42 eV.
The bands nearest the valence top, in eV from it:
Γ: -0.58 -0.57 -0.46 -0.41 -0.37 -0.32 -0.17 -0.02 3.43 3.47 3.50 3.55 3.63 3.75 4.29 4.39
X: -0.68 -0.64 -0.50 -0.43 -0.38 -0.34 -0.21 -0.12 3.40 3.45 3.50 3.55 3.67 3.72 4.27 4.44
Y: -0.61 -0.57 -0.47 -0.40 -0.37 -0.31 -0.20 0.00 3.44 3.46 3.50 3.56 3.63 3.74 4.29 4.50
Z: -0.66 -0.61 -0.58 -0.46 -0.41 -0.34 -0.21 -0.14 3.35 3.46 3.48 3.52 3.64 3.75 4.40 4.49
R_2: -0.72 -0.68 -0.60 -0.56 -0.48 -0.46 -0.31 -0.22 3.33 3.42 3.44 3.49 3.61 3.71 4.35 4.48
T_2: -0.68 -0.64 -0.56 -0.46 -0.38 -0.33 -0.21 -0.14 3.35 3.46 3.48 3.53 3.64 3.74 4.41 4.50
U_2: -0.74 -0.71 -0.61 -0.54 -0.49 -0.43 -0.32 -0.21 3.34 3.41 3.44 3.49 3.60 3.72 4.32 4.45
V_2: -0.65 -0.62 -0.47 -0.43 -0.39 -0.34 -0.25 -0.10 3.40 3.45 3.50 3.55 3.67 3.72 4.23 4.50
0.5 of the way from Γ to X: -0.70 -0.64 -0.51 -0.48 -0.38 -0.31 -0.17 -0.06 3.41 3.47 3.49 3.56 3.65 3.73 4.25 4.45
0.5 of the way from Y to Γ: -0.60 -0.57 -0.47 -0.40 -0.37 -0.32 -0.18 -0.01 3.43 3.47 3.50 3.55 3.63 3.75 4.29 4.43
0.5 of the way from Γ to Z: -0.64 -0.58 -0.49 -0.44 -0.38 -0.33 -0.14 -0.05 3.42 3.46 3.47 3.53 3.64 3.75 4.35 4.44
0.5 of the way from R_2 to Γ: -0.70 -0.59 -0.55 -0.51 -0.42 -0.34 -0.22 -0.15 3.39 3.44 3.47 3.52 3.63 3.73 4.31 4.46
0.5 of the way from Γ to T_2: -0.66 -0.59 -0.48 -0.43 -0.37 -0.34 -0.15 -0.04 3.42 3.46 3.47 3.53 3.64 3.75 4.36 4.44
0.5 of the way from U_2 to Γ: -0.68 -0.59 -0.55 -0.51 -0.41 -0.34 -0.23 -0.15 3.39 3.44 3.47 3.52 3.63 3.73 4.30 4.44
0.5 of the way from Γ to V_2: -0.69 -0.60 -0.52 -0.46 -0.38 -0.32 -0.17 -0.06 3.41 3.47 3.49 3.56 3.65 3.73 4.23 4.50
The density of states per eV and atom, smeared by 0.1 eV, against the energy in eV from the valence top. An orbital's share counts only what lies in the atoms' spheres. Energies with no states are left out. Columns: total, Al s, Sc d, Br p, Br d, Pb s, Pb p.
-7.2: 0.11 0.00 0.00 0.01 0.00 0.06 0.00
-7.0: 0.55 0.00 0.00 0.04 0.00 0.31 0.00
-6.8: 0.11 0.00 0.00 0.01 0.00 0.06 0.00
-5.2: 0.01 0.00 0.00 0.00 0.00 0.00 0.00
-5.0: 0.27 0.04 0.00 0.10 0.00 0.00 0.00
-4.8: 0.46 0.07 0.00 0.16 0.00 0.00 0.00
-4.6: 0.03 0.00 0.00 0.01 0.00 0.00 0.00
-3.4: 0.26 0.00 0.00 0.12 0.00 0.00 0.00
-3.2: 1.15 0.00 0.00 0.53 0.00 0.00 0.01
-3.0: 1.22 0.00 0.01 0.57 0.00 0.00 0.02
-2.8: 1.19 0.00 0.01 0.57 0.00 0.00 0.02
-2.6: 1.03 0.00 0.01 0.50 0.00 0.00 0.02
-2.4: 0.92 0.00 0.02 0.45 0.00 0.00 0.02
-2.2: 0.89 0.00 0.02 0.45 0.00 0.00 0.01
-2.0: 1.18 0.00 0.03 0.62 0.00 0.00 0.01
-1.8: 1.43 0.00 0.04 0.77 0.00 0.00 0.01
-1.6: 1.53 0.00 0.03 0.84 0.00 0.00 0.01
-1.4: 1.48 0.00 0.01 0.84 0.00 0.01 0.01
-1.2: 1.44 0.00 0.01 0.84 0.00 0.01 0.01
-1.0: 1.59 0.00 0.01 0.96 0.00 0.01 0.01
-0.8: 1.62 0.00 0.01 1.00 0.00 0.01 0.00
-0.6: 1.16 0.00 0.00 0.72 0.00 0.01 0.00
-0.4: 1.03 0.00 0.00 0.65 0.00 0.02 0.00
-0.2: 0.64 0.00 0.01 0.38 0.00 0.05 0.00
0.0: 0.23 0.00 0.00 0.13 0.00 0.02 0.00
0.2: 0.01 0.00 0.00 0.00 0.00 0.00 0.00
3.2: 0.08 0.00 0.05 0.00 0.00 0.00 0.00
3.4: 0.97 0.00 0.60 0.05 0.02 0.00 0.01
3.6: 0.90 0.00 0.58 0.04 0.01 0.00 0.01
3.8: 0.34 0.00 0.23 0.02 0.00 0.00 0.00
4.0: 0.01 0.00 0.01 0.00 0.00 0.00 0.00
4.2: 0.17 0.00 0.01 0.02 0.00 0.00 0.05
4.4: 0.56 0.00 0.06 0.06 0.01 0.00 0.14
4.6: 0.91 0.01 0.21 0.11 0.02 0.00 0.18
4.8: 0.93 0.00 0.38 0.11 0.02 0.00 0.11
5.0: 0.85 0.00 0.28 0.12 0.02 0.00 0.13
5.2: 0.40 0.00 0.07 0.07 0.01 0.00 0.09
5.4: 0.04 0.00 0.00 0.01 0.00 0.00 0.01
5.6: 0.11 0.02 0.00 0.02 0.00 0.00 0.01
5.8: 0.33 0.05 0.00 0.07 0.02 0.00 0.01
6.0: 0.30 0.05 0.00 0.06 0.02 0.00 0.01
6.2: 0.20 0.01 0.00 0.02 0.01 0.00 0.00
6.4: 0.26 0.00 0.00 0.02 0.02 0.00 0.00
6.6: 0.26 0.00 0.00 0.02 0.02 0.00 0.00
6.8: 0.39 0.00 0.00 0.04 0.03 0.00 0.01
7.0: 0.49 0.00 0.00 0.06 0.03 0.00 0.01
7.2: 0.45 0.00 0.00 0.05 0.03 0.00 0.01
7.4: 0.45 0.00 0.00 0.05 0.03 0.00 0.01
7.6: 0.47 0.00 0.00 0.04 0.03 0.00 0.01
7.8: 0.52 0.00 0.01 0.04 0.04 0.00 0.01
8.0: 0.75 0.00 0.01 0.06 0.06 0.00 0.01
8.2: 0.74 0.00 0.01 0.05 0.06 0.00 0.01
8.4: 0.78 0.00 0.01 0.05 0.07 0.00 0.01

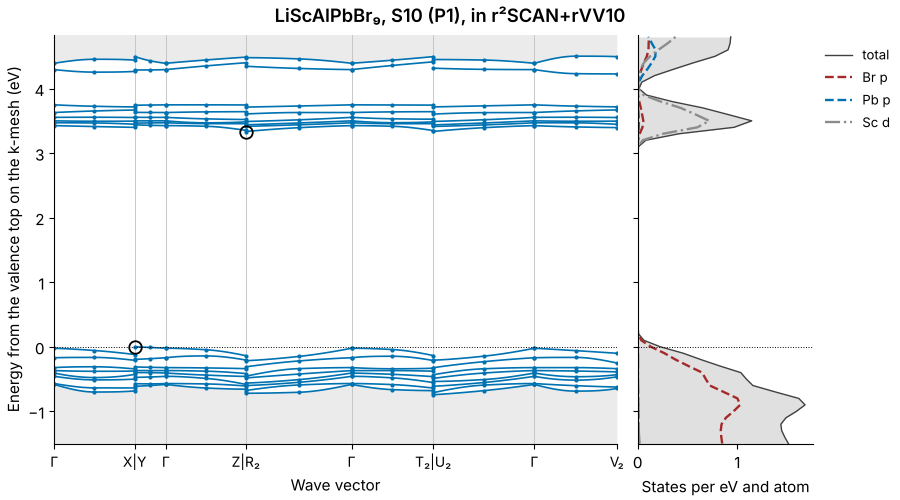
Bands and density of states of S10, in its cell of 26 atoms. The gap is 3.33 eV and indirect. The valence top lies at Y with most weight on Br p, and the conduction bottom at R₂ with most on Sc d. Dots are calculated levels and lines join them in order of energy; only 16 bands round the valence top were kept, and any others lie in the grey areas. Rings mark the band edges.

S12, an ordered state, has 26 atoms in the cell that was calculated.
Its relaxation, from the learned potential's structure, with the volume in Å³/atom, the pressure in GPa, the largest force in eV/Å and the energy in meV/atom above the last step's:
30.412 +0.60 0.151 +1.06
31.024 +0.31 0.151 +0.89
30.812 +0.01 0.012 0.00
Relaxed:
P1; a 7.770, b 9.845, c 10.972, α 94.0, β 106.6, γ 91.6
Li 0.633 0.370 0.234
Li 0.434 0.470 0.564
Sc 0.843 0.653 0.115
Sc 0.165 0.359 0.253
Al 0.214 0.773 0.698
Al 0.806 0.236 0.683
Pb 0.009 0.012 0.973
Pb 0.996 0.979 0.395
Br 0.950 0.530 0.340
Br 0.060 0.478 0.039
Br 0.443 0.527 0.346
Br 0.762 0.466 0.685
Br 0.573 0.487 0.031
Br 0.250 0.544 0.710
Br 0.347 0.187 0.153
Br 0.649 0.136 0.805
Br 0.769 0.768 0.900
Br 0.317 0.871 0.907
Br 0.245 0.248 0.474
Br 0.703 0.149 0.470
Br 0.366 0.857 0.566
Br 0.677 0.826 0.232
Br 0.913 0.819 0.612
Br 0.141 0.833 0.198
Br 0.106 0.192 0.767
Br 0.872 0.179 0.179
Li has 4 or 5 Br at 2.51–2.83 Å; Sc has 6 Br at 2.53–2.77 Å; Al has 4 Br at 2.29–2.34 Å; Pb has 7 Br at 2.92–3.26 Å.
By those neighbours, the Li polyhedra share corners with one another and form isolated groups; the Sc polyhedra share edges with one another and form isolated groups; no two Al share an anion; the Pb polyhedra share edges with one another and form isolated groups. All the bonds between cations and anions together form a three-dimensional network.

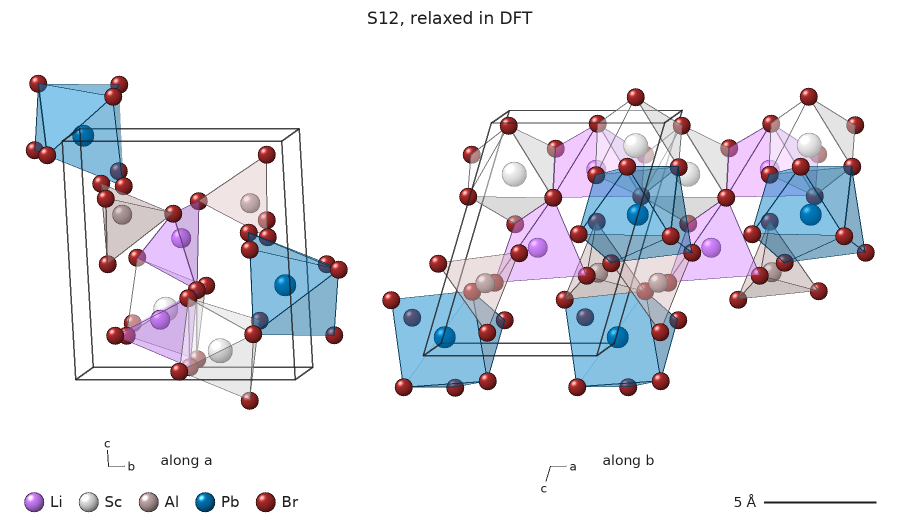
S12, relaxed in DFT, seen along a (left) and along b (right), with its conventional cell outlined. Polyhedra are drawn round Li, Sc, Al and Pb.

Volume 30.81 Å³/atom. Energy +3.5 meV/atom above DFT's lowest, where the learned potential had +4.7 above its own lowest of these.
On the final k-mesh, 3×3×2, the largest force is 0.013 eV/Å.
The gap is 3.42 eV, and the smallest direct one 3.44 eV.
The valence top lies at X, and is, by the weights at the k-mesh's own edge, 98% Br p. Its inverse masses along x, y and z are 0.80, 0.14 and 0.16 per electron mass.
The conduction bottom lies at Z, and is, by the weights at the k-mesh's own edge, 86% Sc d, 7% Br p and 3% Pb p. Its inverse masses along x, y and z are 0.41, -0.05 and 0.07 per electron mass.
The relaxation and the bands in r²SCAN+rVV10 took 18.03 CPU core-hours.
In our DFT code, on that code's own k-mesh, r²SCAN without rVV10 gives a gap of 3.42 eV and the hybrid with 28.4% exact exchange 5.61 eV. That share is 1/ε∞, with ε∞ = 3.53 from r²SCAN's linear response for F1-1, since this one's own ε∞ wasn't calculated. Adding the shift gives 5.60 eV.
The bands nearest the valence top, in eV from it:
Γ: -0.48 -0.47 -0.40 -0.32 -0.26 -0.24 -0.22 -0.01 3.44 3.50 3.54 3.75 3.82 3.86 4.11 4.35
X: -0.54 -0.44 -0.40 -0.38 -0.25 -0.24 -0.20 0.01 3.44 3.53 3.56 3.70 3.82 3.84 4.10 4.35
Y: -0.56 -0.52 -0.45 -0.40 -0.35 -0.32 -0.23 -0.09 3.50 3.53 3.60 3.77 3.84 3.87 4.30 4.48
Z: -0.59 -0.48 -0.47 -0.45 -0.26 -0.23 -0.16 -0.03 3.42 3.51 3.55 3.77 3.81 3.87 4.26 4.39
R_2: -0.58 -0.51 -0.43 -0.41 -0.31 -0.22 -0.17 -0.12 3.50 3.53 3.58 3.73 3.84 3.91 4.39 4.49
T_2: -0.59 -0.53 -0.47 -0.45 -0.33 -0.23 -0.23 -0.16 3.50 3.54 3.59 3.75 3.83 3.87 4.39 4.49
U_2: -0.55 -0.51 -0.42 -0.34 -0.33 -0.27 -0.16 -0.01 3.44 3.53 3.57 3.73 3.83 3.84 4.30 4.37
V_2: -0.59 -0.54 -0.51 -0.40 -0.36 -0.24 -0.19 -0.10 3.49 3.51 3.57 3.75 3.82 3.91 4.35 4.45
0.5 of the way from Γ to X: -0.53 -0.46 -0.41 -0.35 -0.27 -0.22 -0.19 -0.01 3.44 3.51 3.55 3.73 3.82 3.85 4.10 4.35
0.5 of the way from Y to Γ: -0.54 -0.47 -0.44 -0.37 -0.34 -0.24 -0.15 -0.13 3.48 3.52 3.56 3.77 3.83 3.85 4.22 4.42
0.5 of the way from Γ to Z: -0.54 -0.47 -0.43 -0.39 -0.26 -0.23 -0.18 -0.02 3.43 3.51 3.55 3.76 3.81 3.86 4.19 4.36
0.5 of the way from R_2 to Γ: -0.53 -0.50 -0.42 -0.38 -0.32 -0.22 -0.18 -0.10 3.47 3.52 3.56 3.73 3.83 3.86 4.29 4.41
0.5 of the way from Γ to T_2: -0.54 -0.49 -0.46 -0.42 -0.30 -0.21 -0.15 -0.12 3.48 3.52 3.56 3.75 3.82 3.86 4.24 4.42
0.5 of the way from U_2 to Γ: -0.55 -0.51 -0.44 -0.35 -0.30 -0.24 -0.14 -0.01 3.43 3.52 3.56 3.74 3.82 3.84 4.21 4.34
0.5 of the way from Γ to V_2: -0.54 -0.51 -0.48 -0.38 -0.33 -0.22 -0.15 -0.10 3.48 3.53 3.56 3.75 3.83 3.86 4.21 4.41
The density of states per eV and atom, smeared by 0.1 eV, against the energy in eV from the valence top. An orbital's share counts only what lies in the atoms' spheres. Energies with no states are left out. Columns: total, Al s, Sc d, Br p, Br d, Pb s, Pb p.
-7.2: 0.13 0.00 0.00 0.01 0.00 0.08 0.00
-7.0: 0.45 0.00 0.00 0.03 0.00 0.26 0.00
-6.8: 0.18 0.00 0.00 0.01 0.00 0.10 0.00
-5.0: 0.05 0.01 0.00 0.02 0.00 0.00 0.00
-4.8: 0.54 0.08 0.00 0.19 0.00 0.00 0.00
-4.6: 0.18 0.03 0.00 0.06 0.00 0.00 0.00
-3.4: 0.16 0.00 0.00 0.07 0.00 0.00 0.00
-3.2: 0.81 0.00 0.00 0.37 0.00 0.00 0.01
-3.0: 1.24 0.00 0.01 0.57 0.00 0.00 0.02
-2.8: 1.12 0.00 0.01 0.52 0.00 0.00 0.02
-2.6: 0.99 0.00 0.01 0.48 0.00 0.00 0.01
-2.4: 0.95 0.00 0.01 0.47 0.00 0.00 0.01
-2.2: 0.99 0.00 0.02 0.49 0.00 0.00 0.01
-2.0: 1.09 0.00 0.03 0.56 0.00 0.00 0.01
-1.8: 1.33 0.00 0.04 0.70 0.00 0.00 0.01
-1.6: 1.32 0.00 0.03 0.72 0.00 0.00 0.01
-1.4: 1.35 0.00 0.02 0.76 0.00 0.01 0.01
-1.2: 1.32 0.00 0.01 0.76 0.00 0.01 0.01
-1.0: 1.63 0.00 0.01 0.97 0.00 0.01 0.00
-0.8: 1.74 0.00 0.01 1.06 0.00 0.01 0.00
-0.6: 1.52 0.00 0.01 0.94 0.00 0.01 0.00
-0.4: 1.18 0.00 0.01 0.74 0.00 0.02 0.00
-0.2: 0.99 0.00 0.00 0.61 0.00 0.04 0.00
0.0: 0.28 0.00 0.00 0.18 0.00 0.01 0.00
0.2: 0.01 0.00 0.00 0.01 0.00 0.00 0.00
3.2: 0.01 0.00 0.01 0.00 0.00 0.00 0.00
3.4: 0.45 0.00 0.27 0.02 0.01 0.00 0.01
3.6: 0.79 0.00 0.48 0.04 0.01 0.00 0.01
3.8: 0.83 0.00 0.52 0.04 0.01 0.00 0.02
4.0: 0.25 0.00 0.14 0.01 0.00 0.00 0.01
4.2: 0.20 0.00 0.02 0.02 0.00 0.00 0.06
4.4: 0.50 0.00 0.05 0.06 0.01 0.00 0.14
4.6: 0.67 0.00 0.12 0.08 0.02 0.00 0.16
4.8: 0.77 0.00 0.23 0.09 0.02 0.00 0.13
5.0: 0.93 0.00 0.35 0.12 0.02 0.00 0.13
5.2: 0.59 0.00 0.21 0.08 0.02 0.00 0.08
5.4: 0.19 0.00 0.07 0.03 0.01 0.00 0.02
5.6: 0.11 0.02 0.01 0.02 0.00 0.00 0.00
5.8: 0.35 0.07 0.00 0.08 0.02 0.00 0.01
6.0: 0.26 0.05 0.00 0.06 0.01 0.00 0.00
6.2: 0.02 0.00 0.00 0.00 0.00 0.00 0.00
6.4: 0.06 0.00 0.00 0.01 0.00 0.00 0.00
6.6: 0.32 0.00 0.00 0.03 0.02 0.00 0.00
6.8: 0.46 0.00 0.00 0.04 0.03 0.00 0.00
7.0: 0.53 0.00 0.00 0.05 0.04 0.00 0.01
7.2: 0.61 0.00 0.00 0.07 0.04 0.00 0.01
7.4: 0.57 0.00 0.00 0.06 0.04 0.00 0.01
7.6: 0.42 0.00 0.00 0.04 0.03 0.00 0.01
7.8: 0.34 0.00 0.00 0.03 0.02 0.00 0.00
8.0: 0.44 0.00 0.00 0.03 0.03 0.00 0.00
8.2: 0.67 0.00 0.01 0.05 0.05 0.00 0.01
8.4: 0.66 0.00 0.01 0.05 0.06 0.00 0.01
8.6: 0.73 0.00 0.01 0.05 0.07 0.00 0.01
8.8: 0.74 0.00 0.01 0.05 0.07 0.00 0.01

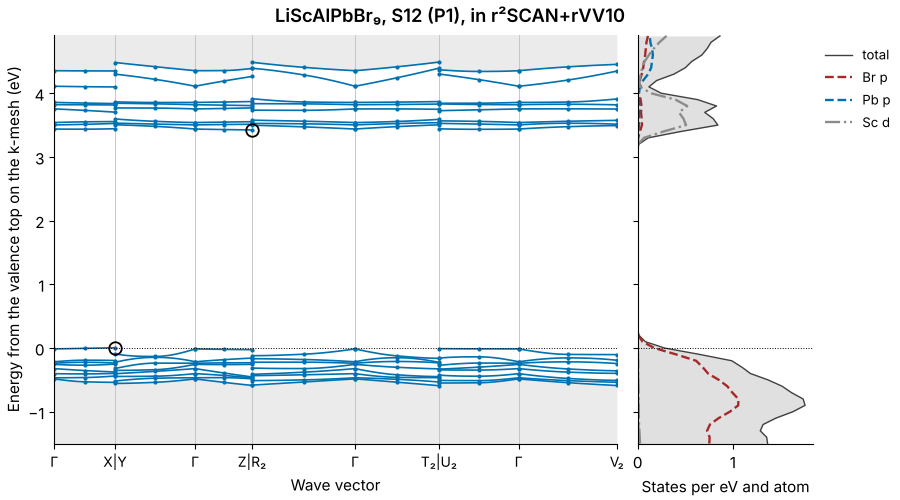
Bands and density of states of S12, in its cell of 26 atoms. The gap is 3.42 eV and indirect. The valence top lies at X with most weight on Br p, and the conduction bottom at Z with most on Sc d. Dots are calculated levels and lines join them in order of energy; only 16 bands round the valence top were kept, and any others lie in the grey areas. Rings mark the band edges.

S15, an ordered state, has 26 atoms in the cell that was calculated.
Its relaxation, from the learned potential's structure, with the volume in Å³/atom, the pressure in GPa, the largest force in eV/Å and the energy in meV/atom above the last step's:
31.424 +0.57 0.139 +0.96
32.057 +0.33 0.132 +0.80
31.805 +0.02 0.026 0.00
Relaxed:
P1; a 6.492, b 6.920, c 18.809, α 97.1, β 97.0, γ 95.6
Li 0.032 0.353 0.501
Li 0.034 0.855 0.000
Sc 0.125 0.395 0.106
Sc 0.946 0.316 0.894
Al 0.457 0.578 0.603
Al 0.612 0.129 0.397
Pb 0.865 0.766 0.778
Pb 0.206 0.945 0.222
Br 0.306 0.267 0.608
Br 0.975 0.548 0.218
Br 0.097 0.163 0.783
Br 0.890 0.056 0.110
Br 0.345 0.735 0.094
Br 0.294 0.673 0.500
Br 0.818 0.585 0.608
Br 0.257 0.214 0.986
Br 0.409 0.797 0.703
Br 0.442 0.298 0.185
Br 0.629 0.412 0.815
Br 0.251 0.121 0.392
Br 0.814 0.497 0.014
Br 0.763 0.440 0.393
Br 0.775 0.032 0.500
Br 0.725 0.976 0.906
Br 0.180 0.655 0.890
Br 0.661 0.911 0.297
Li has 6 Br at 2.64–3.01 Å; Sc has 6 Br at 2.57–2.72 Å; Al has 4 Br at 2.29–2.33 Å; Pb has 6 Br at 2.94–3.26 Å.
By those neighbours, no two Li share an anion; the Sc polyhedra share edges with one another and form isolated groups; no two Al share an anion; no two Pb share an anion. All the bonds between cations and anions together form a three-dimensional network.

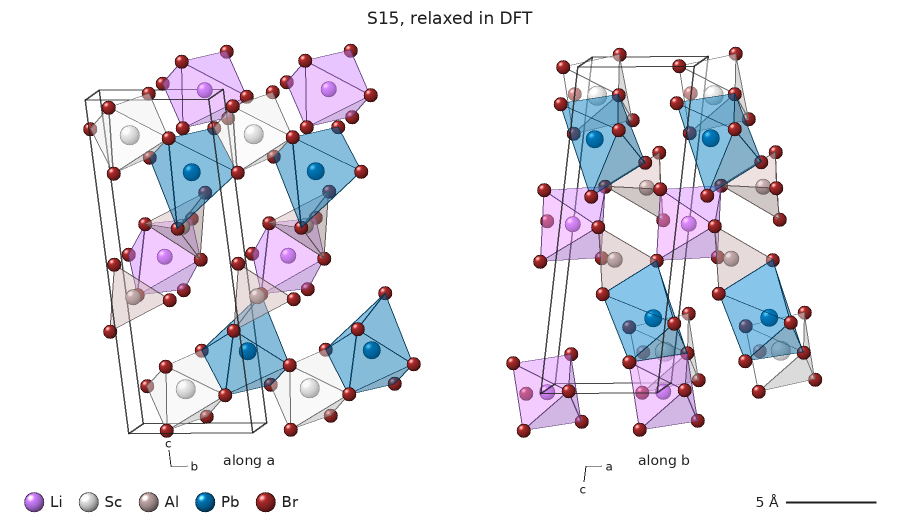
S15, relaxed in DFT, seen along a (left) and along b (right), with its conventional cell outlined. Polyhedra are drawn round Li, Sc, Al and Pb.

Volume 31.80 Å³/atom. Energy +6.9 meV/atom above DFT's lowest, where the learned potential had +5.8 above its own lowest of these.
On the final k-mesh, 4×4×2, the largest force is 0.020 eV/Å.
The gap is 3.43 eV, and the smallest direct one 3.45 eV.
The valence top lies at Z, and is, by the weights at the k-mesh's own edge, 79% Br p and 17% Pb s. Its inverse masses along x, y and z are 0.20, 0.57 and 0.15 per electron mass.
The conduction bottom lies at Y, and is, by the weights at the k-mesh's own edge, 88% Sc d and 6% Br p. Its inverse masses along x, y and z are 0.08, 0.26 and 0.02 per electron mass.
The relaxation and the bands in r²SCAN+rVV10 took 19.03 CPU core-hours.
In our DFT code, on that code's own k-mesh, r²SCAN without rVV10 gives a gap of 3.48 eV and the hybrid with 28.4% exact exchange 5.55 eV. That share is 1/ε∞, with ε∞ = 3.53 from r²SCAN's linear response for F1-1, since this one's own ε∞ wasn't calculated. Adding the shift gives 5.50 eV.
The bands nearest the valence top, in eV from it:
Γ: -0.59 -0.53 -0.46 -0.43 -0.43 -0.22 -0.16 -0.14 3.47 3.50 3.61 3.63 3.68 3.83 4.33 4.52
X: -0.58 -0.57 -0.50 -0.44 -0.35 -0.23 -0.14 -0.12 3.48 3.49 3.61 3.63 3.68 3.83 4.34 4.53
Y: -0.60 -0.54 -0.54 -0.46 -0.38 -0.28 -0.08 -0.05 3.43 3.53 3.54 3.60 3.69 3.84 4.36 4.52
Z: -0.59 -0.51 -0.45 -0.40 -0.35 -0.29 -0.12 0.00 3.45 3.54 3.56 3.58 3.73 3.80 4.02 4.28
R_2: -0.70 -0.56 -0.54 -0.48 -0.41 -0.38 -0.31 -0.22 3.43 3.46 3.49 3.56 3.70 3.82 4.13 4.37
T_2: -0.63 -0.57 -0.54 -0.54 -0.39 -0.38 -0.31 -0.22 3.43 3.46 3.49 3.56 3.70 3.82 4.12 4.38
U_2: -0.59 -0.51 -0.46 -0.41 -0.34 -0.28 -0.12 -0.01 3.45 3.54 3.55 3.58 3.74 3.81 4.02 4.27
V_2: -0.60 -0.59 -0.54 -0.43 -0.34 -0.32 -0.07 -0.06 3.43 3.53 3.55 3.60 3.69 3.84 4.37 4.50
0.5 of the way from Γ to X: -0.58 -0.54 -0.51 -0.44 -0.37 -0.23 -0.14 -0.14 3.48 3.50 3.61 3.63 3.68 3.83 4.34 4.52
0.5 of the way from Y to Γ: -0.57 -0.55 -0.48 -0.41 -0.34 -0.24 -0.13 -0.07 3.47 3.50 3.56 3.60 3.70 3.84 4.38 4.51
0.5 of the way from Γ to Z: -0.60 -0.55 -0.49 -0.45 -0.38 -0.26 -0.20 -0.06 3.47 3.52 3.59 3.60 3.71 3.82 4.13 4.38
0.5 of the way from R_2 to Γ: -0.55 -0.53 -0.51 -0.47 -0.41 -0.36 -0.21 -0.20 3.47 3.49 3.54 3.59 3.70 3.82 4.21 4.43
0.5 of the way from Γ to T_2: -0.56 -0.53 -0.51 -0.48 -0.41 -0.36 -0.23 -0.20 3.47 3.49 3.54 3.59 3.70 3.82 4.21 4.42
0.5 of the way from U_2 to Γ: -0.58 -0.56 -0.49 -0.46 -0.40 -0.25 -0.18 -0.07 3.47 3.52 3.59 3.60 3.71 3.82 4.13 4.38
0.5 of the way from Γ to V_2: -0.58 -0.54 -0.48 -0.40 -0.34 -0.24 -0.12 -0.09 3.47 3.50 3.56 3.60 3.70 3.84 4.39 4.52
The density of states per eV and atom, smeared by 0.1 eV, against the energy in eV from the valence top. An orbital's share counts only what lies in the atoms' spheres. Energies with no states are left out. Columns: total, Al s, Sc d, Br p, Br d, Pb s, Pb p.
-7.2: 0.03 0.00 0.00 0.00 0.00 0.01 0.00
-7.0: 0.51 0.00 0.00 0.03 0.00 0.29 0.00
-6.8: 0.23 0.00 0.00 0.02 0.00 0.13 0.00
-5.0: 0.03 0.00 0.00 0.01 0.00 0.00 0.00
-4.8: 0.44 0.07 0.00 0.16 0.00 0.00 0.00
-4.6: 0.29 0.04 0.00 0.10 0.00 0.00 0.00
-4.4: 0.01 0.00 0.00 0.00 0.00 0.00 0.00
-3.4: 0.13 0.00 0.00 0.06 0.00 0.00 0.00
-3.2: 0.79 0.00 0.00 0.36 0.00 0.00 0.01
-3.0: 1.17 0.00 0.01 0.54 0.00 0.00 0.01
-2.8: 1.18 0.00 0.01 0.55 0.00 0.00 0.02
-2.6: 1.13 0.00 0.01 0.54 0.00 0.00 0.02
-2.4: 1.03 0.00 0.01 0.50 0.00 0.00 0.02
-2.2: 0.93 0.00 0.02 0.47 0.00 0.00 0.01
-2.0: 1.10 0.00 0.03 0.57 0.00 0.00 0.01
-1.8: 1.33 0.00 0.04 0.70 0.00 0.00 0.01
-1.6: 1.32 0.00 0.03 0.72 0.00 0.00 0.01
-1.4: 1.38 0.00 0.02 0.77 0.00 0.00 0.01
-1.2: 1.55 0.00 0.01 0.90 0.00 0.01 0.01
-1.0: 1.49 0.00 0.01 0.89 0.00 0.01 0.01
-0.8: 1.68 0.00 0.01 1.03 0.00 0.01 0.00
-0.6: 1.59 0.00 0.01 1.00 0.00 0.01 0.00
-0.4: 1.15 0.00 0.00 0.72 0.00 0.02 0.00
-0.2: 0.75 0.00 0.01 0.46 0.00 0.04 0.00
0.0: 0.28 0.00 0.00 0.16 0.00 0.02 0.00
0.2: 0.01 0.00 0.00 0.01 0.00 0.00 0.00
3.2: 0.02 0.00 0.01 0.00 0.00 0.00 0.00
3.4: 0.62 0.00 0.38 0.03 0.01 0.00 0.01
3.6: 1.05 0.00 0.66 0.05 0.02 0.00 0.01
3.8: 0.55 0.00 0.36 0.03 0.01 0.00 0.01
4.0: 0.16 0.00 0.05 0.01 0.00 0.00 0.03
4.2: 0.25 0.00 0.01 0.03 0.01 0.00 0.07
4.4: 0.34 0.00 0.02 0.04 0.01 0.00 0.10
4.6: 0.36 0.00 0.10 0.04 0.01 0.00 0.06
4.8: 0.96 0.00 0.36 0.11 0.02 0.00 0.13
5.0: 0.99 0.00 0.37 0.13 0.02 0.00 0.13
5.2: 0.70 0.00 0.13 0.11 0.02 0.00 0.16
5.4: 0.21 0.01 0.02 0.04 0.01 0.00 0.05
5.6: 0.23 0.04 0.00 0.05 0.01 0.00 0.01
5.8: 0.25 0.04 0.00 0.06 0.01 0.00 0.00
6.0: 0.23 0.04 0.00 0.05 0.01 0.00 0.00
6.2: 0.02 0.00 0.00 0.00 0.00 0.00 0.00
6.4: 0.11 0.00 0.00 0.01 0.01 0.00 0.00
6.6: 0.41 0.00 0.00 0.04 0.03 0.00 0.00
6.8: 0.43 0.00 0.00 0.04 0.03 0.00 0.00
7.0: 0.35 0.00 0.00 0.03 0.02 0.00 0.00
7.2: 0.44 0.00 0.00 0.05 0.03 0.00 0.00
7.4: 0.47 0.00 0.00 0.05 0.03 0.00 0.01
7.6: 0.44 0.00 0.00 0.04 0.03 0.00 0.01
7.8: 0.59 0.00 0.00 0.04 0.04 0.00 0.01
8.0: 0.73 0.00 0.01 0.05 0.05 0.00 0.01
8.2: 0.70 0.00 0.01 0.05 0.06 0.00 0.01
8.4: 0.81 0.00 0.01 0.06 0.07 0.00 0.01
8.6: 0.73 0.00 0.01 0.06 0.07 0.00 0.01

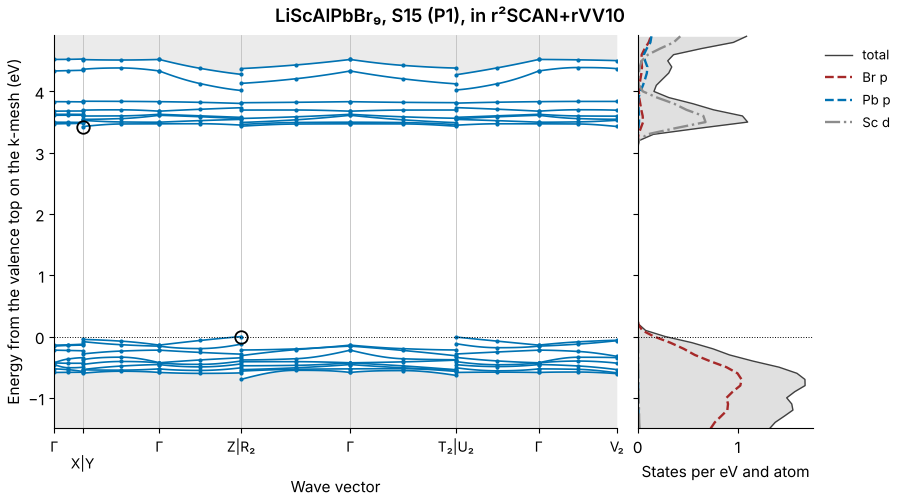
Bands and density of states of S15, in its cell of 26 atoms. The gap is 3.43 eV and indirect. The valence top lies at Z with most weight on Br p, and the conduction bottom at Y with most on Sc d. Dots are calculated levels and lines join them in order of energy; only 16 bands round the valence top were kept, and any others lie in the grey areas. Rings mark the band edges.

S156, an ordered state, has 26 atoms in the cell that was calculated.
Relaxed:
P-1; a 8.353, b 9.780, c 10.451, α 92.5, β 104.2, γ 91.8
Li 2i 0.681 0.457 0.256
Sc 2i 0.641 0.832 0.067
Al 2i 0.749 0.273 0.512
Pb 2i 0.147 0.835 0.119
Br 2i 0.933 0.330 0.389
Br 2i 0.496 0.335 0.388
Br 2i 0.243 0.951 0.432
Br 2i 0.187 0.593 0.290
Br 2i 0.708 0.718 0.288
Br 2i 0.116 0.974 0.852
Br 2i 0.625 0.334 0.022
Br 2i 0.539 0.975 0.840
Br 2i 0.166 0.310 0.042
Li has 4 Br at 2.56–2.61 Å; Sc has 6 Br at 2.55–2.78 Å; Al has 4 Br at 2.29–2.34 Å; Pb has 7 Br at 2.99–3.31 Å.
By those neighbours, no two Li share an anion; the Sc polyhedra share edges with one another and form isolated groups; no two Al share an anion; the Pb polyhedra share edges with one another and form isolated groups. All the bonds between cations and anions together form a three-dimensional network.
Volume 31.77 Å³/atom. Energy +15.6 meV/atom above DFT's lowest, where the learned potential had +14.8 above its own lowest of these.
On the final k-mesh, 3×3×3, the largest force is 0.014 eV/Å.
The gap is 3.38 eV, and the smallest direct one 3.42 eV.
The valence top lies at T_2, and is, by the weights at the k-mesh's own edge, 84% Br p and 14% Pb s. Its inverse masses along x, y and z are 0.71, 0.34 and 0.12 per electron mass.
The conduction bottom lies at Z, and is, by the weights at the k-mesh's own edge, 89% Sc d and 5% Br p. Its inverse masses along x, y and z are 0.24, 0.18 and 0.01 per electron mass.
The relaxation and the bands in r²SCAN+rVV10 took 21.67 CPU core-hours.
In our DFT code, on that code's own k-mesh, r²SCAN without rVV10 gives a gap of 3.38 eV and the hybrid with 28.4% exact exchange 5.50 eV. That share is 1/ε∞, with ε∞ = 3.53 from r²SCAN's linear response for F1-1, since this one's own ε∞ wasn't calculated. Adding the shift gives 5.51 eV.

S16, an ordered state, has 26 atoms in the cell that was calculated.
Its relaxation, from the learned potential's structure, with the volume in Å³/atom, the pressure in GPa, the largest force in eV/Å and the energy in meV/atom above the last step's:
30.298 +0.62 0.145 +0.99
30.908 +0.35 0.139 +0.68
30.807 0.00 0.014 0.00
Relaxed:
P1; a 6.899, b 7.413, c 15.938, α 86.3, β 80.0, γ 89.4
Li 0.631 0.030 0.986
Li 0.703 0.308 0.794
Sc 0.174 0.178 0.883
Sc 0.081 0.875 0.100
Al 0.441 0.292 0.380
Al 0.768 0.649 0.610
Pb 0.250 0.465 0.640
Pb 0.540 0.748 0.229
Br 0.320 0.377 0.257
Br 0.069 0.134 0.731
Br 0.141 0.915 0.254
Br 0.513 0.010 0.835
Br 0.268 0.197 0.037
Br 0.187 0.218 0.493
Br 0.652 0.052 0.370
Br 0.838 0.341 0.931
Br 0.596 0.551 0.410
Br 0.351 0.487 0.820
Br 0.906 0.569 0.142
Br 0.681 0.340 0.614
Br 0.428 0.718 0.055
Br 0.496 0.829 0.611
Br 0.029 0.718 0.505
Br 0.003 0.859 0.938
Br 0.753 0.067 0.133
Br 0.885 0.657 0.739
Li has 6 Br at 2.55–2.91 Å; Sc has 6 Br at 2.57–2.77 Å; Al has 4 Br at 2.28–2.37 Å; Pb has 7 Br at 2.94–3.47 Å.
By those neighbours, the Li polyhedra share edges with one another and form isolated groups; the Sc polyhedra share edges with one another and form isolated groups; no two Al share an anion; no two Pb share an anion. All the bonds between cations and anions together form a three-dimensional network.

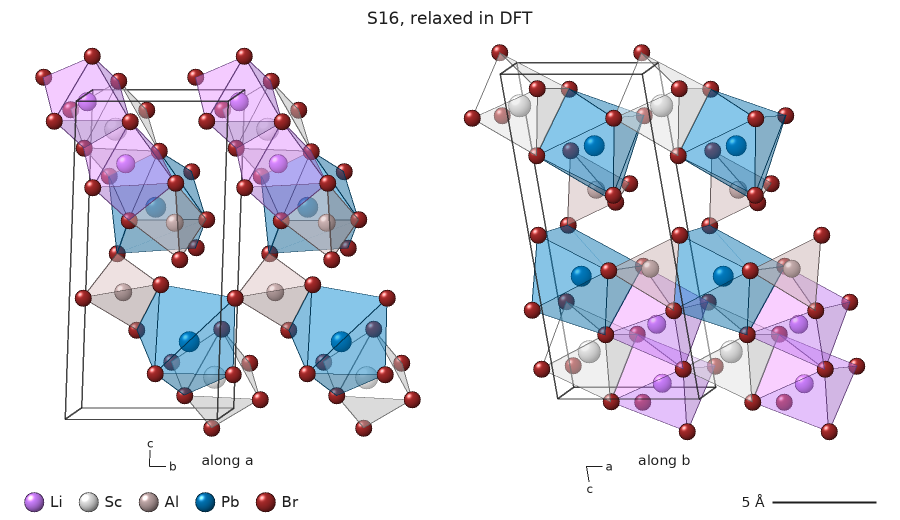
S16, relaxed in DFT, seen along a (left) and along b (right), with its conventional cell outlined. Polyhedra are drawn round Li, Sc, Al and Pb.

Volume 30.81 Å³/atom. Energy +4.1 meV/atom above DFT's lowest, where the learned potential had +6.0 above its own lowest of these.
On the final k-mesh, 4×3×2, the largest force is 0.013 eV/Å.
The gap is 3.27 eV, and direct to within 0.005 eV.
The valence top lies at Z, and is, by the weights at the k-mesh's own edge, 86% Br p and 12% Pb s. Its inverse masses along x, y and z are -0.04, -0.04 and 0.12 per electron mass.
The conduction bottom lies at Z, and is, by the weights at the k-mesh's own edge, 86% Sc d, 7% Br p and 3% Pb p. Its inverse masses along x, y and z are 0.07, 0.06 and 0.33 per electron mass.
The relaxation and the bands in r²SCAN+rVV10 took 21.6 CPU core-hours.
In our DFT code, on that code's own k-mesh, r²SCAN without rVV10 gives a gap of 3.29 eV and the hybrid with 28.4% exact exchange 5.39 eV. That share is 1/ε∞, with ε∞ = 3.53 from r²SCAN's linear response for F1-1, since this one's own ε∞ wasn't calculated. Adding the shift gives 5.37 eV.
The bands nearest the valence top, in eV from it:
Γ: -0.56 -0.49 -0.47 -0.40 -0.30 -0.27 -0.21 -0.01 3.29 3.47 3.55 3.66 3.68 3.76 4.11 4.32
X: -0.63 -0.60 -0.54 -0.52 -0.50 -0.33 -0.23 -0.05 3.27 3.46 3.58 3.68 3.72 3.76 4.12 4.39
Y: -0.57 -0.55 -0.50 -0.47 -0.40 -0.38 -0.18 -0.14 3.30 3.42 3.46 3.59 3.67 3.76 3.77 4.29
Z: -0.61 -0.52 -0.46 -0.40 -0.28 -0.26 -0.20 0.00 3.27 3.48 3.55 3.67 3.68 3.77 4.13 4.32
R_2: -0.69 -0.62 -0.58 -0.57 -0.47 -0.34 -0.31 -0.08 3.27 3.43 3.48 3.61 3.73 3.75 3.78 4.37
T_2: -0.57 -0.56 -0.47 -0.46 -0.41 -0.37 -0.19 -0.14 3.29 3.41 3.46 3.60 3.67 3.75 3.78 4.32
U_2: -0.67 -0.56 -0.55 -0.53 -0.49 -0.30 -0.23 -0.06 3.29 3.46 3.58 3.68 3.72 3.75 4.14 4.39
V_2: -0.66 -0.64 -0.62 -0.54 -0.49 -0.35 -0.32 -0.08 3.29 3.43 3.48 3.61 3.74 3.74 3.78 4.34
0.5 of the way from Γ to X: -0.61 -0.58 -0.54 -0.50 -0.37 -0.28 -0.23 -0.02 3.28 3.47 3.56 3.67 3.71 3.76 4.10 4.36
0.5 of the way from Y to Γ: -0.58 -0.57 -0.49 -0.41 -0.33 -0.29 -0.19 -0.04 3.30 3.47 3.49 3.63 3.70 3.76 3.92 4.29
0.5 of the way from Γ to Z: -0.59 -0.51 -0.46 -0.40 -0.29 -0.26 -0.21 0.00 3.28 3.47 3.55 3.66 3.68 3.77 4.12 4.32
0.5 of the way from R_2 to Γ: -0.65 -0.58 -0.54 -0.51 -0.40 -0.31 -0.20 -0.09 3.29 3.46 3.50 3.64 3.71 3.76 3.96 4.28
0.5 of the way from Γ to T_2: -0.57 -0.54 -0.49 -0.41 -0.33 -0.29 -0.20 -0.05 3.29 3.47 3.49 3.63 3.70 3.76 3.93 4.30
0.5 of the way from U_2 to Γ: -0.62 -0.58 -0.54 -0.48 -0.39 -0.27 -0.23 -0.02 3.29 3.47 3.56 3.67 3.71 3.75 4.11 4.37
0.5 of the way from Γ to V_2: -0.64 -0.57 -0.52 -0.48 -0.45 -0.31 -0.25 -0.01 3.29 3.47 3.51 3.63 3.72 3.77 3.94 4.31
The density of states per eV and atom, smeared by 0.1 eV, against the energy in eV from the valence top. An orbital's share counts only what lies in the atoms' spheres. Energies with no states are left out. Columns: total, Sc d, Br p, Br d, Pb s, Pb p.
-7.6: 0.03 0.00 0.00 0.00 0.02 0.00
-7.4: 0.29 0.00 0.02 0.00 0.17 0.00
-7.2: 0.07 0.00 0.00 0.00 0.04 0.00
-7.0: 0.05 0.00 0.00 0.00 0.03 0.00
-6.8: 0.30 0.00 0.02 0.00 0.17 0.00
-6.6: 0.04 0.00 0.00 0.00 0.02 0.00
-5.4: 0.10 0.00 0.04 0.00 0.00 0.00
-5.2: 0.26 0.00 0.09 0.00 0.00 0.00
-5.0: 0.02 0.00 0.01 0.00 0.00 0.00
-4.8: 0.19 0.00 0.07 0.00 0.00 0.00
-4.6: 0.18 0.00 0.07 0.00 0.00 0.00
-4.4: 0.01 0.00 0.00 0.00 0.00 0.00
-4.0: 0.01 0.00 0.01 0.00 0.00 0.00
-3.8: 0.11 0.00 0.05 0.00 0.00 0.00
-3.6: 0.34 0.00 0.15 0.00 0.00 0.01
-3.4: 0.58 0.00 0.27 0.00 0.00 0.01
-3.2: 0.69 0.00 0.32 0.00 0.00 0.01
-3.0: 0.96 0.00 0.45 0.00 0.00 0.01
-2.8: 1.05 0.01 0.49 0.00 0.00 0.01
-2.6: 1.13 0.01 0.54 0.00 0.00 0.01
-2.4: 1.14 0.01 0.57 0.00 0.00 0.02
-2.2: 0.99 0.02 0.50 0.00 0.00 0.01
-2.0: 1.11 0.03 0.58 0.00 0.00 0.01
-1.8: 1.35 0.04 0.72 0.00 0.00 0.01
-1.6: 1.42 0.03 0.79 0.00 0.00 0.01
-1.4: 1.43 0.02 0.81 0.00 0.01 0.01
-1.2: 1.44 0.01 0.84 0.00 0.01 0.01
-1.0: 1.43 0.01 0.85 0.00 0.01 0.00
-0.8: 1.46 0.01 0.89 0.00 0.02 0.00
-0.6: 1.49 0.01 0.93 0.00 0.02 0.00
-0.4: 0.99 0.00 0.63 0.00 0.01 0.00
-0.2: 0.61 0.00 0.39 0.00 0.02 0.00
0.0: 0.28 0.00 0.17 0.00 0.02 0.00
0.2: 0.02 0.00 0.01 0.00 0.00 0.00
3.0: 0.01 0.00 0.00 0.00 0.00 0.00
3.2: 0.23 0.14 0.01 0.00 0.00 0.00
3.4: 0.61 0.38 0.03 0.01 0.00 0.01
3.6: 0.86 0.53 0.04 0.01 0.00 0.02
3.8: 0.70 0.39 0.04 0.01 0.00 0.04
4.0: 0.21 0.03 0.03 0.00 0.00 0.05
4.2: 0.23 0.02 0.03 0.01 0.00 0.07
4.4: 0.55 0.04 0.07 0.01 0.00 0.16
4.6: 0.57 0.15 0.07 0.01 0.00 0.10
4.8: 0.86 0.39 0.10 0.02 0.00 0.07
5.0: 0.80 0.31 0.11 0.02 0.00 0.09
5.2: 0.58 0.08 0.10 0.02 0.00 0.11
5.4: 0.29 0.01 0.06 0.01 0.00 0.03
5.6: 0.07 0.00 0.02 0.00 0.00 0.00
5.8: 0.11 0.00 0.02 0.01 0.00 0.00
6.0: 0.20 0.00 0.04 0.01 0.00 0.00
6.2: 0.11 0.00 0.02 0.01 0.00 0.00
6.4: 0.44 0.00 0.05 0.03 0.00 0.01
6.6: 0.31 0.00 0.03 0.02 0.00 0.00
6.8: 0.30 0.00 0.03 0.02 0.00 0.01
7.0: 0.38 0.00 0.04 0.03 0.00 0.01
7.2: 0.53 0.00 0.05 0.04 0.00 0.01
7.4: 0.47 0.00 0.05 0.03 0.00 0.01
7.6: 0.46 0.00 0.04 0.03 0.00 0.01
7.8: 0.59 0.01 0.04 0.04 0.00 0.01
8.0: 0.63 0.01 0.05 0.05 0.00 0.01
8.2: 0.67 0.01 0.05 0.06 0.00 0.01
8.4: 0.69 0.01 0.05 0.06 0.00 0.01
8.6: 0.84 0.01 0.06 0.08 0.00 0.01

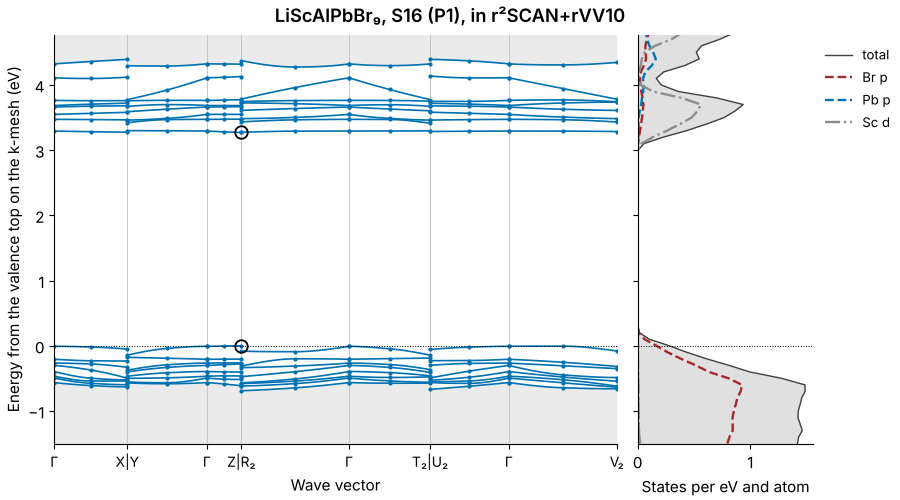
Bands and density of states of S16, in its cell of 26 atoms. The gap is 3.27 eV and direct. The valence top lies at Z with most weight on Br p, and the conduction bottom at Z with most on Sc d. Dots are calculated levels and lines join them in order of energy; only 16 bands round the valence top were kept, and any others lie in the grey areas. Rings mark the band edges.

S179, an ordered state of polymorph S186, has 26 atoms in the cell that was calculated.
Relaxed:
P1; a 9.626, b 9.698, c 10.040, α 75.2, β 65.0, γ 76.0
Li 0.319 0.277 0.131
Li 0.880 0.266 0.707
Sc 0.842 0.375 0.348
Sc 0.683 0.168 0.173
Al 0.374 0.975 0.847
Al 0.149 0.571 0.673
Pb 0.530 0.777 0.486
Pb 0.993 0.767 0.035
Br 0.586 0.267 0.428
Br 0.901 0.657 0.823
Br 0.389 0.197 0.874
Br 0.277 0.832 0.077
Br 0.222 0.973 0.719
Br 0.737 0.499 0.585
Br 0.699 0.624 0.220
Br 0.100 0.494 0.226
Br 0.430 0.048 0.284
Br 0.797 0.049 0.930
Br 0.825 0.918 0.302
Br 0.148 0.350 0.631
Br 0.308 0.573 0.795
Br 0.943 0.274 0.092
Br 0.621 0.878 0.704
Br 0.968 0.149 0.477
Br 0.559 0.395 0.043
Br 0.238 0.723 0.448
Li has 4 Br at 2.54–2.64 Å; Sc has 6 Br at 2.55–2.77 Å; Al has 4 Br at 2.29–2.33 Å; Pb has 8 Br at 3.02–3.45 Å.
By those neighbours, no two Li share an anion; the Sc polyhedra share edges with one another and form isolated groups; no two Al share an anion; the Pb polyhedra share edges with one another and form chains. All the bonds between cations and anions together form a three-dimensional network.
Volume 31.21 Å³/atom. Energy +14.5 meV/atom above DFT's lowest, where the learned potential had +15.6 above its own lowest of these.
On the final k-mesh, 3×3×3, the largest force is 0.012 eV/Å.
The gap is 3.52 eV, and the smallest direct one 3.54 eV.
The valence top lies at T, and is, by the weights at the k-mesh's own edge, 99% Br p. Its inverse masses along x, y and z are 0.06, 0.25 and 0.07 per electron mass.
The conduction bottom lies at R, and is, by the weights at the k-mesh's own edge, 86% Sc d and 8% Br p. Its inverse masses along x, y and z are 0.32, 0.30 and 0.36 per electron mass.
The relaxation and the bands in r²SCAN+rVV10 took 24.35 CPU core-hours.
In our DFT code, on that code's own k-mesh, r²SCAN without rVV10 gives a gap of 3.52 eV and the hybrid with 28.4% exact exchange 5.65 eV. That share is 1/ε∞, with ε∞ = 3.53 from r²SCAN's linear response for F1-1, since this one's own ε∞ wasn't calculated. Adding the shift gives 5.64 eV.

S19, an ordered state, has 26 atoms in the cell that was calculated.
Its relaxation, from the learned potential's structure, with the volume in Å³/atom, the pressure in GPa, the largest force in eV/Å and the energy in meV/atom above the last step's:
30.986 +0.58 0.132 +1.03
31.609 +0.34 0.133 +0.99
31.263 +0.03 0.013 0.00
Relaxed:
P-1; a 9.456, b 9.492, c 9.743, α 101.0, β 108.2, γ 90.8
Li 2i 0.120 0.354 0.007
Sc 2i 0.955 0.624 0.358
Al 2i 0.593 0.773 0.777
Pb 2i 0.253 0.985 0.562
Br 2i 0.802 0.477 0.479
Br 2i 0.089 0.578 0.873
Br 2i 0.461 0.203 0.469
Br 2i 0.620 0.538 0.796
Br 2i 0.286 0.261 0.782
Br 2i 0.124 0.777 0.263
Br 2i 0.390 0.857 0.843
Br 2i 0.813 0.904 0.921
Br 2i 0.989 0.844 0.600
Li has 6 Br at 2.62–3.08 Å; Sc has 6 Br at 2.59–2.76 Å; Al has 4 Br at 2.29–2.35 Å; Pb has 7 Br at 2.97–3.33 Å.
By those neighbours, the Li polyhedra share edges with one another and form isolated groups; the Sc polyhedra share edges with one another and form isolated groups; no two Al share an anion; the Pb polyhedra share edges with one another and form chains. All the bonds between cations and anions together form a three-dimensional network.

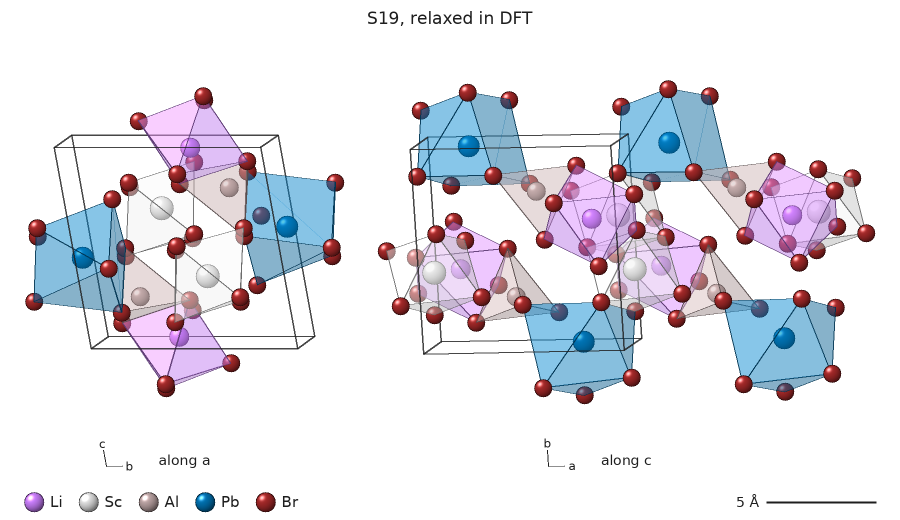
S19, relaxed in DFT, seen along a (left) and along c (right), with its conventional cell outlined. Polyhedra are drawn round Li, Sc, Al and Pb.

Volume 31.26 Å³/atom. Energy +6.2 meV/atom above DFT's lowest, where the learned potential had +6.7 above its own lowest of these.
On the final k-mesh, 3×3×3, the largest force is 0.012 eV/Å.
The gap is 3.54 eV, and the smallest direct one 3.55 eV.
The valence top lies at 0.5 of the way from Γ to Z, and is, by the weights at the k-mesh's own edge, 94% Br p and 5% Pb s. Its inverse masses along x, y and z are 0.40, 0.41 and 0.42 per electron mass.
The conduction bottom lies at T_2, and is, by the weights at the k-mesh's own edge, 86% Sc d and 9% Br p. Its inverse masses along x, y and z are 0.05, 0.26 and 0.16 per electron mass.
The relaxation and the bands in r²SCAN+rVV10 took 21.3 CPU core-hours.
In our DFT code, on that code's own k-mesh, r²SCAN without rVV10 gives a gap of 3.55 eV and the hybrid with 28.4% exact exchange 5.69 eV. That share is 1/ε∞, with ε∞ = 3.53 from r²SCAN's linear response for F1-1, since this one's own ε∞ wasn't calculated. Adding the shift gives 5.67 eV.
The bands nearest the valence top, in eV from it:
Γ: -0.41 -0.38 -0.28 -0.24 -0.22 -0.15 -0.11 0.00 3.56 3.61 3.73 3.75 3.92 4.01 4.23 4.62
X: -0.45 -0.36 -0.28 -0.19 -0.17 -0.15 -0.12 -0.06 3.57 3.59 3.74 3.75 3.91 4.01 4.35 4.58
Y: -0.36 -0.36 -0.31 -0.24 -0.15 -0.12 -0.12 -0.06 3.58 3.65 3.69 3.75 3.87 3.96 4.19 4.64
Z: -0.40 -0.37 -0.31 -0.26 -0.22 -0.22 -0.07 -0.03 3.56 3.56 3.72 3.82 3.92 4.00 4.25 4.59
R_2: -0.36 -0.34 -0.27 -0.26 -0.23 -0.17 -0.17 -0.04 3.57 3.62 3.74 3.75 3.95 3.99 4.27 4.59
T_2: -0.43 -0.33 -0.28 -0.24 -0.21 -0.10 -0.08 -0.07 3.55 3.62 3.71 3.75 3.92 3.96 4.25 4.51
U_2: -0.38 -0.32 -0.30 -0.23 -0.22 -0.18 -0.14 -0.07 3.58 3.58 3.70 3.79 3.89 4.01 4.33 4.61
V_2: -0.40 -0.33 -0.27 -0.25 -0.19 -0.13 -0.11 -0.11 3.59 3.65 3.72 3.78 3.91 3.98 4.30 4.60
0.5 of the way from Γ to X: -0.42 -0.39 -0.29 -0.23 -0.20 -0.17 -0.09 -0.01 3.56 3.60 3.74 3.75 3.91 4.01 4.29 4.59
0.5 of the way from Y to Γ: -0.40 -0.34 -0.31 -0.26 -0.18 -0.15 -0.11 -0.02 3.57 3.62 3.72 3.75 3.90 3.98 4.21 4.63
0.5 of the way from Γ to Z: -0.40 -0.36 -0.31 -0.23 -0.22 -0.18 -0.15 0.01 3.56 3.58 3.72 3.79 3.92 4.00 4.24 4.60
0.5 of the way from R_2 to Γ: -0.36 -0.33 -0.31 -0.27 -0.21 -0.18 -0.12 -0.06 3.58 3.62 3.73 3.77 3.92 3.99 4.25 4.60
0.5 of the way from Γ to T_2: -0.40 -0.38 -0.30 -0.26 -0.23 -0.17 -0.08 -0.04 3.56 3.60 3.74 3.76 3.91 3.98 4.22 4.57
0.5 of the way from U_2 to Γ: -0.36 -0.34 -0.31 -0.26 -0.23 -0.17 -0.09 -0.04 3.56 3.59 3.72 3.78 3.90 4.01 4.28 4.62
0.5 of the way from Γ to V_2: -0.40 -0.35 -0.31 -0.27 -0.22 -0.11 -0.07 -0.06 3.57 3.61 3.73 3.75 3.89 3.99 4.29 4.60
The density of states per eV and atom, smeared by 0.1 eV, against the energy in eV from the valence top. An orbital's share counts only what lies in the atoms' spheres. Energies with no states are left out. Columns: total, Al s, Sc d, Br p, Br d, Pb s, Pb p.
-7.2: 0.09 0.00 0.00 0.01 0.00 0.05 0.00
-7.0: 0.32 0.00 0.00 0.02 0.00 0.18 0.00
-6.8: 0.32 0.00 0.00 0.02 0.00 0.18 0.00
-6.6: 0.05 0.00 0.00 0.00 0.00 0.03 0.00
-4.8: 0.07 0.01 0.00 0.03 0.00 0.00 0.00
-4.6: 0.49 0.07 0.00 0.18 0.00 0.00 0.00
-4.4: 0.20 0.03 0.00 0.07 0.00 0.00 0.00
-3.4: 0.02 0.00 0.00 0.01 0.00 0.00 0.00
-3.2: 0.36 0.00 0.00 0.16 0.00 0.00 0.01
-3.0: 1.05 0.00 0.00 0.48 0.00 0.00 0.02
-2.8: 1.10 0.00 0.01 0.50 0.00 0.00 0.02
-2.6: 0.97 0.00 0.01 0.46 0.00 0.00 0.01
-2.4: 0.97 0.00 0.01 0.47 0.00 0.00 0.01
-2.2: 1.15 0.00 0.02 0.56 0.00 0.00 0.01
-2.0: 1.12 0.00 0.03 0.57 0.00 0.00 0.01
-1.8: 1.15 0.00 0.04 0.59 0.00 0.00 0.01
-1.6: 1.20 0.00 0.03 0.64 0.00 0.00 0.01
-1.4: 1.36 0.00 0.02 0.75 0.00 0.00 0.01
-1.2: 1.39 0.00 0.02 0.78 0.00 0.01 0.01
-1.0: 1.34 0.00 0.01 0.78 0.00 0.01 0.01
-0.8: 1.41 0.00 0.01 0.84 0.00 0.01 0.01
-0.6: 1.61 0.00 0.01 0.98 0.00 0.01 0.00
-0.4: 1.67 0.00 0.01 1.04 0.00 0.01 0.00
-0.2: 1.56 0.00 0.00 0.98 0.00 0.04 0.00
0.0: 0.57 0.00 0.00 0.36 0.00 0.02 0.00
0.2: 0.02 0.00 0.00 0.01 0.00 0.00 0.00
3.4: 0.11 0.00 0.07 0.01 0.00 0.00 0.00
3.6: 0.82 0.00 0.49 0.04 0.01 0.00 0.01
3.8: 0.81 0.00 0.50 0.04 0.01 0.00 0.01
4.0: 0.54 0.00 0.35 0.03 0.01 0.00 0.01
4.2: 0.26 0.00 0.04 0.03 0.01 0.00 0.07
4.4: 0.22 0.00 0.02 0.02 0.00 0.00 0.06
4.6: 0.66 0.00 0.09 0.08 0.02 0.00 0.17
4.8: 0.74 0.00 0.11 0.09 0.02 0.00 0.18
5.0: 0.63 0.00 0.24 0.08 0.02 0.00 0.08
5.2: 1.01 0.00 0.45 0.14 0.03 0.00 0.10
5.4: 0.34 0.00 0.11 0.05 0.01 0.00 0.06
5.6: 0.04 0.00 0.00 0.01 0.00 0.00 0.00
5.8: 0.18 0.03 0.00 0.03 0.01 0.00 0.01
6.0: 0.18 0.03 0.00 0.04 0.01 0.00 0.00
6.2: 0.20 0.04 0.00 0.05 0.01 0.00 0.01
6.4: 0.17 0.03 0.00 0.04 0.01 0.00 0.00
6.6: 0.03 0.00 0.00 0.01 0.00 0.00 0.00
6.8: 0.22 0.00 0.00 0.02 0.01 0.00 0.00
7.0: 0.53 0.00 0.00 0.05 0.04 0.00 0.01
7.2: 0.59 0.00 0.00 0.06 0.04 0.00 0.01
7.4: 0.63 0.00 0.00 0.07 0.05 0.00 0.01
7.6: 0.54 0.00 0.00 0.06 0.04 0.00 0.01
7.8: 0.34 0.00 0.00 0.03 0.02 0.00 0.00
8.0: 0.45 0.00 0.00 0.03 0.03 0.00 0.00
8.2: 0.61 0.00 0.01 0.04 0.04 0.00 0.01
8.4: 0.71 0.00 0.01 0.05 0.06 0.00 0.01
8.6: 0.78 0.00 0.01 0.06 0.07 0.00 0.01
8.8: 0.77 0.00 0.01 0.06 0.07 0.00 0.01

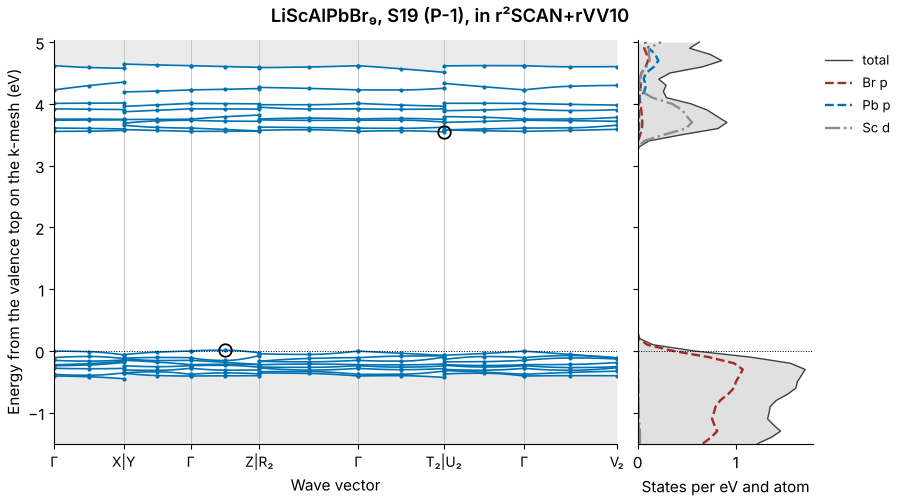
Bands and density of states of S19, in its cell of 26 atoms. The gap is 3.54 eV and indirect. The valence top lies between Γ and Z with most weight on Br p, and the conduction bottom at T₂ with most on Sc d. Dots are calculated levels and lines join them in order of energy; only 16 bands round the valence top were kept, and any others lie in the grey areas. Rings mark the band edges.

S234, an ordered state, has 26 atoms in the cell that was calculated.
Relaxed:
P1; a 9.693, b 9.748, c 9.819, α 67.6, β 76.9, γ 73.3
Li 0.702 0.669 0.898
Li 0.234 0.069 0.896
Sc 0.607 0.156 0.677
Sc 0.854 0.316 0.820
Al 0.028 0.664 0.136
Al 0.412 0.834 0.355
Pb 0.714 0.090 0.255
Pb 0.208 0.489 0.516
Br 0.713 0.403 0.586
Br 0.387 0.069 0.173
Br 0.801 0.639 0.129
Br 0.146 0.794 0.918
Br 0.000 0.790 0.303
Br 0.473 0.236 0.442
Br 0.365 0.317 0.789
Br 0.502 0.910 0.813
Br 0.929 0.578 0.728
Br 0.998 0.195 0.052
Br 0.089 0.202 0.662
Br 0.620 0.802 0.454
Br 0.426 0.652 0.252
Br 0.759 0.059 0.907
Br 0.160 0.420 0.242
Br 0.836 0.037 0.521
Br 0.621 0.418 0.986
Br 0.230 0.800 0.551
Li has 4 or 5 Br at 2.54–2.95 Å; Sc has 6 Br at 2.62–2.69 Å; Al has 4 Br at 2.27–2.33 Å; Pb has 7 or 8 Br at 2.92–3.47 Å (uncounted ones from 3.51).
By those neighbours, the Li polyhedra share corners with one another and form isolated groups; the Sc polyhedra share edges with one another and form isolated groups; no two Al share an anion; the Pb polyhedra share corners with one another and form chains. All the bonds between cations and anions together form a three-dimensional network.
Volume 31.32 Å³/atom. Energy +17.6 meV/atom above DFT's lowest, where the learned potential had +17.2 above its own lowest of these.
On the final k-mesh, 3×3×3, the largest force is 0.030 eV/Å.
The gap is 3.35 eV, and the smallest direct one 3.36 eV.
The valence top lies at Γ, and is, by the weights at the k-mesh's own edge, 98% Br p. Its inverse masses along x, y and z are 0.63, 0.08 and 0.26 per electron mass.
The conduction bottom lies at T, and is, by the weights at the k-mesh's own edge, 79% Sc d, 12% Pb p, 5% Br p and 3% Br d. Its inverse masses along x, y and z are 0.28, 0.21 and 1.09 per electron mass.
The relaxation and the bands in r²SCAN+rVV10 took 23.32 CPU core-hours.
In our DFT code, on that code's own k-mesh, r²SCAN without rVV10 gives a gap of 3.36 eV and the hybrid with 28.4% exact exchange 5.46 eV. That share is 1/ε∞, with ε∞ = 3.53 from r²SCAN's linear response for F1-1, since this one's own ε∞ wasn't calculated. Adding the shift gives 5.46 eV.

S28, an ordered state, has 52 atoms in the cell that was calculated.
Its relaxation, from the learned potential's structure, with the volume in Å³/atom, the pressure in GPa, the largest force in eV/Å and the energy in meV/atom above the last step's:
30.915 +0.59 0.215 +1.05
31.537 +0.35 0.214 +0.94
31.246 +0.02 0.015 0.00
Relaxed:
P1; a 6.902, b 14.807, c 16.212, α 83.9, β 80.7, γ 87.0
Li 0.907 0.552 0.470
Li 0.955 0.096 0.223
Li 0.265 0.997 0.598
Li 0.604 0.497 0.993
Sc 0.153 0.077 0.893
Sc 0.061 0.414 0.099
Sc 0.148 0.579 0.886
Sc 0.051 0.912 0.098
Al 0.452 0.101 0.380
Al 0.768 0.378 0.608
Al 0.441 0.601 0.381
Al 0.784 0.882 0.619
Pb 0.522 0.342 0.227
Pb 0.672 0.154 0.771
Pb 0.521 0.841 0.222
Pb 0.679 0.653 0.765
Br 0.312 0.152 0.260
Br 0.093 0.066 0.734
Br 0.113 0.419 0.253
Br 0.486 0.988 0.855
Br 0.221 0.073 0.052
Br 0.227 0.139 0.492
Br 0.528 0.448 0.391
Br 0.810 0.163 0.928
Br 0.739 0.182 0.363
Br 0.312 0.235 0.856
Br 0.891 0.257 0.132
Br 0.516 0.285 0.606
Br 0.409 0.333 0.060
Br 0.648 0.530 0.605
Br 0.001 0.382 0.488
Br 0.973 0.417 0.943
Br 0.714 0.010 0.143
Br 0.914 0.335 0.725
Br 0.311 0.651 0.261
Br 0.090 0.570 0.735
Br 0.100 0.926 0.257
Br 0.485 0.483 0.850
Br 0.231 0.573 0.046
Br 0.209 0.633 0.495
Br 0.541 0.950 0.392
Br 0.795 0.656 0.932
Br 0.727 0.678 0.379
Br 0.311 0.734 0.854
Br 0.883 0.757 0.139
Br 0.560 0.781 0.597
Br 0.396 0.829 0.065
Br 0.634 0.027 0.609
Br 0.069 0.888 0.523
Br 0.976 0.919 0.945
Br 0.718 0.506 0.141
Br 0.874 0.838 0.749
Li has 4 or 6 Br at 2.56–3.10 Å; Sc has 6 Br at 2.57–2.74 Å; Al has 4 Br at 2.29–2.35 Å; Pb has 6 or 7 Br at 2.85–3.51 Å.
By those neighbours, no two Li share an anion; the Sc polyhedra share edges with one another and form isolated groups; no two Al share an anion; no two Pb share an anion. All the bonds between cations and anions together form a three-dimensional network.

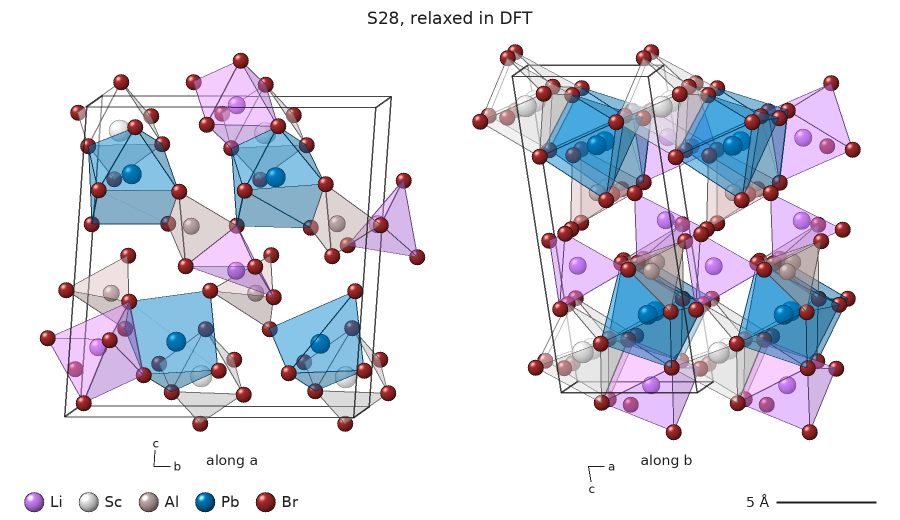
S28, relaxed in DFT, seen along a (left) and along b (right), with its conventional cell outlined. Polyhedra are drawn round Li, Sc, Al and Pb.

Volume 31.25 Å³/atom. Energy +8.8 meV/atom above DFT's lowest, where the learned potential had +8.1 above its own lowest of these.
On the final k-mesh, 4×2×2, the largest force is 0.019 eV/Å.
The gap is 3.15 eV, and the smallest direct one 3.17 eV.
The valence top lies at k = (0.250, 0.500, 0.000) in the calculated cell's axes, and is, by the weights at the k-mesh's own edge, 86% Br p and 12% Pb s. Its inverse masses along x, y and z are 0.96, 0.02 and 0.07 per electron mass.
The conduction bottom lies at k = (0.500, 0.000, 0.000) in the calculated cell's axes, and is, by the weights at the k-mesh's own edge, 86% Sc d, 7% Br p and 4% Pb p. Its inverse masses along x, y and z are 0.29, 0.01 and 0.01 per electron mass.
The relaxation and the bands in r²SCAN+rVV10 took 7188 s on 60 CPU cores (AMD EPYC), not counting earlier runs of it.
In our DFT code, on that code's own k-mesh, r²SCAN without rVV10 gives a gap of 3.17 eV and the hybrid with 28.4% exact exchange 5.27 eV. That share is 1/ε∞, with ε∞ = 3.53 from r²SCAN's linear response for F1-1, since this one's own ε∞ wasn't calculated. Adding the shift gives 5.25 eV.
The density of states per eV and atom, smeared by 0.1 eV, against the energy in eV from the valence top. An orbital's share counts only what lies in the atoms' spheres. Energies with no states are left out. Columns: total, Al s, Sc d, Br p, Pb s, Pb p.
-7.4: 0.09 0.00 0.00 0.01 0.05 0.00
-7.2: 0.23 0.00 0.00 0.02 0.13 0.00
-7.0: 0.26 0.00 0.00 0.02 0.15 0.00
-6.8: 0.16 0.00 0.00 0.01 0.09 0.00
-6.6: 0.02 0.00 0.00 0.00 0.01 0.00
-5.4: 0.01 0.00 0.00 0.01 0.00 0.00
-5.2: 0.25 0.04 0.00 0.09 0.00 0.00
-5.0: 0.34 0.05 0.00 0.12 0.00 0.00
-4.8: 0.16 0.02 0.00 0.06 0.00 0.00
-4.6: 0.01 0.00 0.00 0.00 0.00 0.00
-3.8: 0.01 0.00 0.00 0.01 0.00 0.00
-3.6: 0.31 0.00 0.00 0.14 0.00 0.00
-3.4: 0.89 0.00 0.00 0.41 0.00 0.01
-3.2: 1.04 0.00 0.00 0.49 0.00 0.01
-3.0: 1.07 0.00 0.01 0.50 0.00 0.01
-2.8: 1.01 0.00 0.01 0.48 0.00 0.02
-2.6: 0.93 0.00 0.01 0.45 0.00 0.02
-2.4: 1.01 0.00 0.02 0.50 0.00 0.01
-2.2: 1.15 0.00 0.03 0.59 0.00 0.01
-2.0: 1.36 0.00 0.03 0.72 0.00 0.01
-1.8: 1.38 0.00 0.03 0.76 0.00 0.01
-1.6: 1.35 0.00 0.02 0.76 0.00 0.01
-1.4: 1.42 0.00 0.01 0.82 0.01 0.01
-1.2: 1.55 0.00 0.01 0.92 0.01 0.01
-1.0: 1.61 0.00 0.01 0.98 0.01 0.01
-0.8: 1.44 0.00 0.01 0.89 0.01 0.00
-0.6: 1.08 0.00 0.01 0.67 0.02 0.00
-0.4: 0.80 0.00 0.00 0.49 0.03 0.00
-0.2: 0.44 0.00 0.00 0.27 0.02 0.00
0.0: 0.14 0.00 0.00 0.09 0.01 0.00
0.2: 0.01 0.00 0.00 0.01 0.00 0.00
3.0: 0.09 0.00 0.05 0.00 0.00 0.00
3.2: 0.50 0.00 0.31 0.03 0.00 0.01
3.4: 0.69 0.00 0.43 0.03 0.00 0.01
3.6: 0.65 0.00 0.41 0.03 0.00 0.01
3.8: 0.37 0.00 0.24 0.02 0.00 0.00
4.0: 0.07 0.00 0.02 0.01 0.00 0.01
4.2: 0.38 0.00 0.04 0.05 0.00 0.10
4.4: 0.57 0.00 0.12 0.07 0.00 0.12
4.6: 0.87 0.00 0.27 0.10 0.00 0.14
4.8: 0.95 0.00 0.30 0.12 0.00 0.15
5.0: 0.67 0.00 0.18 0.10 0.00 0.12
5.2: 0.35 0.01 0.08 0.06 0.00 0.06
5.4: 0.29 0.04 0.02 0.06 0.00 0.02
5.6: 0.27 0.05 0.00 0.06 0.00 0.01
5.8: 0.16 0.03 0.00 0.04 0.00 0.00
6.0: 0.09 0.01 0.00 0.02 0.00 0.00
6.2: 0.33 0.00 0.00 0.03 0.00 0.01
6.4: 0.41 0.00 0.00 0.04 0.00 0.01
6.6: 0.42 0.00 0.00 0.04 0.00 0.01
6.8: 0.46 0.00 0.00 0.05 0.00 0.01
7.0: 0.49 0.00 0.00 0.05 0.00 0.01
7.2: 0.46 0.00 0.00 0.05 0.00 0.01
7.4: 0.35 0.00 0.00 0.04 0.00 0.01
7.6: 0.38 0.00 0.00 0.03 0.00 0.00

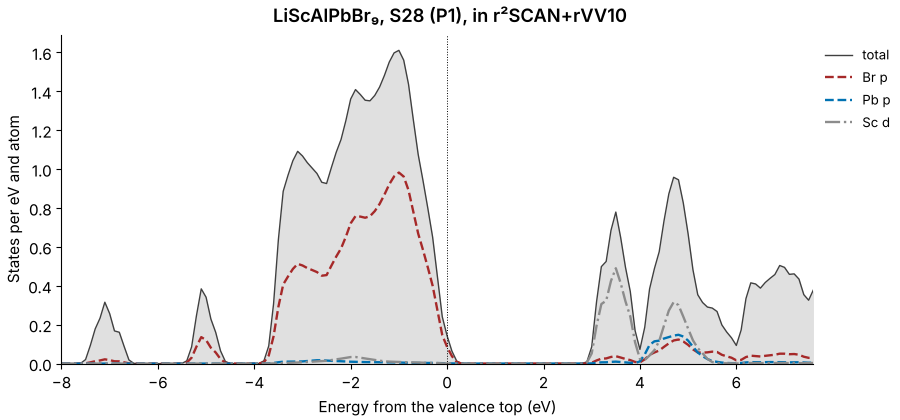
Density of states of S28, smeared by 0.1 eV. The gap on the k-mesh is 3.15 eV. The valence top has most weight on Br p, and the conduction bottom on Sc d. No bands along a path were calculated for this cell of 52 atoms.

S353, an ordered state, has 26 atoms in the cell that was calculated.
Relaxed:
P1; a 9.694, b 9.712, c 9.967, α 66.4, β 73.7, γ 77.3
Li 0.216 0.181 0.223
Li 0.755 0.091 0.936
Sc 0.390 0.308 0.847
Sc 0.133 0.163 0.697
Al 0.964 0.861 0.343
Al 0.576 0.630 0.180
Pb 0.290 0.742 0.914
Pb 0.783 0.481 0.516
Br 0.270 0.405 0.612
Br 0.598 0.808 0.939
Br 0.185 0.894 0.365
Br 0.845 0.076 0.203
Br 0.999 0.683 0.232
Br 0.513 0.553 0.764
Br 0.624 0.199 0.689
Br 0.491 0.168 0.090
Br 0.050 0.260 0.443
Br 0.989 0.926 0.827
Br 0.900 0.326 0.803
Br 0.372 0.523 0.215
Br 0.562 0.743 0.349
Br 0.230 0.072 0.952
Br 0.829 0.757 0.583
Br 0.162 0.440 0.993
Br 0.361 0.992 0.609
Br 0.765 0.440 0.215
Li has 4 or 5 Br at 2.60–2.96 Å; Sc has 6 Br at 2.61–2.73 Å; Al has 4 Br at 2.28–2.33 Å; Pb has 8 Br at 2.98–3.54 Å.
By those neighbours, the Li polyhedra share corners with one another and form isolated groups; the Sc polyhedra share edges with one another and form isolated groups; no two Al share an anion; the Pb polyhedra share corners with one another and form chains. All the bonds between cations and anions together form a three-dimensional network.
Volume 31.50 Å³/atom. Energy +20.6 meV/atom above DFT's lowest, where the learned potential had +21.3 above its own lowest of these.
On the final k-mesh, 3×3×3, the largest force is 0.018 eV/Å.
The gap is 3.29 eV, and direct.
The valence top lies at U, and is, by the weights at the k-mesh's own edge, 99% Br p. Its inverse masses along x, y and z are 0.40, 0.42 and 0.33 per electron mass.
The conduction bottom lies at U, and is, by the weights at the k-mesh's own edge, 78% Sc d, 13% Pb p, 5% Br p and 3% Br d. Its inverse masses along x, y and z are 0.26, 1.29 and 0.10 per electron mass.
The relaxation and the bands in r²SCAN+rVV10 took 23.17 CPU core-hours.
In our DFT code, on that code's own k-mesh, r²SCAN without rVV10 gives a gap of 3.30 eV and the hybrid with 28.4% exact exchange 5.41 eV. That share is 1/ε∞, with ε∞ = 3.53 from r²SCAN's linear response for F1-1, since this one's own ε∞ wasn't calculated. Adding the shift gives 5.40 eV.

S42, an ordered state, has 26 atoms in the cell that was calculated.
Relaxed:
P1; a 6.858, b 7.300, c 17.225, α 98.2, β 97.3, γ 90.6
Li 0.289 0.883 0.492
Li 0.346 0.046 0.994
Sc 0.883 0.217 0.098
Sc 0.817 0.870 0.893
Al 0.227 0.238 0.624
Al 0.704 0.661 0.402
Pb 0.265 0.699 0.775
Pb 0.412 0.412 0.207
Br 0.471 0.334 0.728
Br 0.074 0.178 0.234
Br 0.650 0.873 0.750
Br 0.564 0.058 0.139
Br 0.675 0.202 0.951
Br 0.341 0.233 0.503
Br 0.128 0.930 0.623
Br 0.184 0.376 0.047
Br 0.967 0.431 0.634
Br 0.762 0.546 0.144
Br 0.961 0.549 0.860
Br 0.660 0.344 0.362
Br 0.499 0.715 0.935
Br 0.025 0.730 0.386
Br 0.620 0.739 0.528
Br 0.016 0.886 0.040
Br 0.123 0.054 0.855
Br 0.497 0.818 0.319
Li has 4 or 6 Br at 2.53–2.79 Å; Sc has 6 Br at 2.57–2.73 Å; Al has 4 Br at 2.29–2.34 Å; Pb has 6 or 7 Br at 2.94–3.36 Å.
By those neighbours, no two Li share an anion; the Sc polyhedra share edges with one another and form isolated groups; no two Al share an anion; no two Pb share an anion. All the bonds between cations and anions together form a three-dimensional network.
Volume 32.54 Å³/atom. Energy +11.3 meV/atom above DFT's lowest, where the learned potential had +9.6 above its own lowest of these.
On the final k-mesh, 4×3×2, the largest force is 0.017 eV/Å.
The gap is 3.43 eV, and the smallest direct one 3.48 eV.
The valence top lies at Z, and is, by the weights at the k-mesh's own edge, 86% Br p and 11% Pb s. Its inverse masses along x, y and z are 0.28, 0.30 and 0.12 per electron mass.
The conduction bottom lies at R_2, and is, by the weights at the k-mesh's own edge, 88% Sc d and 7% Br p. Its inverse masses along x, y and z are 0.13, 0.04 and 0.00 per electron mass.
The relaxation and the bands in r²SCAN+rVV10 took 19.8 CPU core-hours.
In our DFT code, on that code's own k-mesh, r²SCAN without rVV10 gives a gap of 3.44 eV and the hybrid with 28.4% exact exchange 5.55 eV. That share is 1/ε∞, with ε∞ = 3.53 from r²SCAN's linear response for F1-1, since this one's own ε∞ wasn't calculated. Adding the shift gives 5.53 eV.

S438, an ordered state, has 13 atoms in the cell that was calculated.
Relaxed:
P1; a 7.223, b 7.272, c 9.626, α 76.9, β 70.2, γ 61.7
Li 0.716 0.211 0.406
Sc 0.954 0.492 0.479
Al 0.019 0.872 0.055
Pb 0.342 0.766 0.635
Br 0.268 0.997 0.907
Br 0.695 0.138 0.162
Br 0.972 0.694 0.911
Br 0.132 0.116 0.389
Br 0.739 0.871 0.573
Br 0.198 0.633 0.229
Br 0.707 0.386 0.723
Br 0.283 0.392 0.581
Br 0.663 0.603 0.333
Li has 5 Br at 2.59–2.81 Å; Sc has 6 Br at 2.60–2.77 Å; Al has 4 Br at 2.29–2.35 Å; Pb has 7 Br at 2.98–3.22 Å.
By those neighbours, no two Li share an anion; no two Sc share an anion; no two Al share an anion; no two Pb share an anion. All the bonds between cations and anions together form a three-dimensional network.
Volume 32.11 Å³/atom. Energy +22.1 meV/atom above DFT's lowest, where the learned potential had +23.6 above its own lowest of these.
On the final k-mesh, 4×4×3, the largest force is 0.017 eV/Å.
The gap is 3.45 eV, and direct to within 0.005 eV.
The valence top lies at X, and is, by the weights at the k-mesh's own edge, 91% Br p and 8% Pb s. Its inverse masses along x, y and z are 0.32, -0.08 and 0.34 per electron mass.
The conduction bottom lies at Γ, and is, by the weights at the k-mesh's own edge, 83% Sc d, 8% Pb p, 4% Br p and 3% Br d. Its inverse masses along x, y and z are 0.58, 0.60 and 0.01 per electron mass.
The relaxation and the bands in r²SCAN+rVV10 took 7.85 CPU core-hours.
In our DFT code, on that code's own k-mesh, r²SCAN without rVV10 gives a gap of 3.47 eV and the hybrid with 28.4% exact exchange 5.55 eV. That share is 1/ε∞, with ε∞ = 3.53 from r²SCAN's linear response for F1-1, since this one's own ε∞ wasn't calculated. Adding the shift gives 5.54 eV.

S46, an ordered state, has 26 atoms in the cell that was calculated.
Relaxed:
P1; a 6.711, b 6.871, c 18.723, α 99.3, β 97.1, γ 98.9
Li 0.905 0.675 0.479
Li 0.996 0.790 0.988
Sc 0.129 0.347 0.094
Sc 0.864 0.234 0.885
Al 0.219 0.555 0.607
Al 0.626 0.091 0.386
Pb 0.734 0.654 0.768
Pb 0.243 0.918 0.209
Br 0.330 0.268 0.622
Br 0.029 0.512 0.216
Br 0.949 0.067 0.761
Br 0.902 0.002 0.108
Br 0.331 0.694 0.072
Br 0.286 0.655 0.499
Br 0.864 0.540 0.600
Br 0.199 0.152 0.965
Br 0.360 0.809 0.706
Br 0.462 0.272 0.159
Br 0.526 0.316 0.828
Br 0.278 0.063 0.385
Br 0.796 0.429 0.015
Br 0.744 0.413 0.370
Br 0.793 0.017 0.491
Br 0.664 0.883 0.906
Br 0.086 0.577 0.868
Br 0.678 0.874 0.284
Li has 4 or 6 Br at 2.50–2.81 Å; Sc has 6 Br at 2.57–2.72 Å; Al has 4 Br at 2.26–2.35 Å; Pb has 6 Br at 2.94–3.36 Å.
By those neighbours, no two Li share an anion; the Sc polyhedra share edges with one another and form isolated groups; no two Al share an anion; no two Pb share an anion. All the bonds between cations and anions together form a three-dimensional network.
Volume 32.00 Å³/atom. Energy +11.6 meV/atom above DFT's lowest, where the learned potential had +9.8 above its own lowest of these.
On the final k-mesh, 4×4×2, the largest force is 0.016 eV/Å.
The gap is 3.39 eV, and the smallest direct one 3.48 eV.
The valence top lies at Y, and is, by the weights at the k-mesh's own edge, 88% Br p and 10% Pb s. Its inverse masses along x, y and z are 0.23, 0.10 and 0.32 per electron mass.
The conduction bottom lies at Z, and is, by the weights at the k-mesh's own edge, 87% Sc d, 6% Br p and 4% Pb p. Its inverse masses along x, y and z are 0.13, 0.46 and 0.00 per electron mass.
The relaxation and the bands in r²SCAN+rVV10 took 21.52 CPU core-hours.
In our DFT code, on that code's own k-mesh, r²SCAN without rVV10 gives a gap of 3.44 eV and the hybrid with 28.4% exact exchange 5.55 eV. That share is 1/ε∞, with ε∞ = 3.53 from r²SCAN's linear response for F1-1, since this one's own ε∞ wasn't calculated. Adding the shift gives 5.49 eV.

S599, an ordered state, has 13 atoms in the cell that was calculated.
Relaxed:
P1; a 7.104, b 7.152, c 10.147, α 69.9, β 69.7, γ 60.5
Li 0.271 0.316 0.630
Sc 0.702 0.154 0.188
Al 0.920 0.985 0.620
Pb 0.029 0.500 0.228
Br 0.064 0.892 0.039
Br 0.443 0.244 0.032
Br 0.811 0.482 0.039
Br 0.616 0.832 0.369
Br 0.015 0.022 0.368
Br 0.404 0.423 0.364
Br 0.900 0.294 0.660
Br 0.586 0.961 0.721
Br 0.201 0.666 0.705
Li has 4 Br at 2.50–2.63 Å; Sc has 6 Br at 2.54–2.95 Å; Al has 4 Br at 2.30–2.36 Å; Pb has 6 Br at 2.88–3.25 Å.
By those neighbours, no two Li share an anion; no two Sc share an anion; no two Al share an anion; no two Pb share an anion. All the bonds between cations and anions together form sheets.
Volume 31.63 Å³/atom. Energy +28.0 meV/atom above DFT's lowest, where the learned potential had +27.6 above its own lowest of these.
On the final k-mesh, 4×4×3, the largest force is 0.018 eV/Å.
The gap is 3.54 eV, and the smallest direct one 3.58 eV.
The valence top lies at 0.5 of the way from R to Γ, and is, by the weights at the k-mesh's own edge, 82% Br p and 16% Pb s. Its inverse masses along x, y and z are 0.70, 0.56 and 0.17 per electron mass.
The conduction bottom lies at U, and is, by the weights at the k-mesh's own edge, 88% Sc d and 6% Br p. Its inverse masses along x, y and z are 0.17, 0.05 and 0.06 per electron mass.
The relaxation and the bands in r²SCAN+rVV10 took 6.32 CPU core-hours.
In our DFT code, on that code's own k-mesh, r²SCAN without rVV10 gives a gap of 3.55 eV and the hybrid with 28.4% exact exchange 5.63 eV. That share is 1/ε∞, with ε∞ = 3.53 from r²SCAN's linear response for F1-1, since this one's own ε∞ wasn't calculated. Adding the shift gives 5.63 eV.

S83, an ordered state, has 26 atoms in the cell that was calculated.
Relaxed:
P1; a 6.697, b 6.778, c 19.402, α 82.8, β 82.0, γ 79.0
Li 0.506 0.277 0.490
Li 0.086 0.143 0.992
Sc 0.204 0.665 0.893
Sc 0.967 0.620 0.094
Al 0.293 0.131 0.366
Al 0.613 0.506 0.620
Pb 0.870 0.107 0.206
Pb 0.313 0.174 0.777
Br 0.379 0.443 0.371
Br 0.093 0.604 0.776
Br 0.080 0.678 0.211
Br 0.976 0.033 0.878
Br 0.409 0.286 0.908
Br 0.390 0.946 0.468
Br 0.945 0.150 0.362
Br 0.294 0.752 0.016
Br 0.455 0.975 0.269
Br 0.536 0.784 0.835
Br 0.637 0.504 0.157
Br 0.301 0.423 0.604
Br 0.878 0.530 0.971
Br 0.599 0.836 0.636
Br 0.820 0.413 0.519
Br 0.763 0.995 0.074
Br 0.200 0.253 0.105
Br 0.730 0.297 0.717
Li has 4 or 6 Br at 2.60–2.78 Å; Sc has 6 Br at 2.57–2.72 Å; Al has 4 Br at 2.28–2.34 Å; Pb has 5 or 6 Br at 2.94–3.20 Å.
By those neighbours, no two Li share an anion; the Sc polyhedra share edges with one another and form isolated groups; no two Al share an anion; no two Pb share an anion. All the bonds between cations and anions together form a three-dimensional network.
Volume 32.76 Å³/atom. Energy +13.7 meV/atom above DFT's lowest, where the learned potential had +11.8 above its own lowest of these.
On the final k-mesh, 4×4×2, the largest force is 0.026 eV/Å.
The gap is 3.38 eV, and the smallest direct one 3.47 eV.
The valence top lies at X, and is, by the weights at the k-mesh's own edge, 84% Br p and 14% Pb s. Its inverse masses along x, y and z are 0.19, 0.02 and 0.16 per electron mass.
The conduction bottom lies at Y, and is, by the weights at the k-mesh's own edge, 86% Sc d, 6% Br p, 5% Pb p and 3% Br d. Its inverse masses along x, y and z are 0.10, 0.49 and 0.00 per electron mass.
The relaxation and the bands in r²SCAN+rVV10 took 28.87 CPU core-hours.
In our DFT code, on that code's own k-mesh, r²SCAN without rVV10 gives a gap of 3.42 eV and the hybrid with 28.4% exact exchange 5.47 eV. That share is 1/ε∞, with ε∞ = 3.53 from r²SCAN's linear response for F1-1, since this one's own ε∞ wasn't calculated. Adding the shift gives 5.43 eV.

S90, an ordered state, has 26 atoms in the cell that was calculated.
Relaxed:
P1; a 6.864, b 7.467, c 16.534, α 81.9, β 84.1, γ 86.7
Li 0.265 0.969 0.507
Li 0.577 0.031 0.991
Sc 0.108 0.203 0.885
Sc 0.050 0.856 0.094
Al 0.502 0.227 0.362
Al 0.937 0.721 0.613
Pb 0.542 0.684 0.214
Pb 0.623 0.364 0.761
Br 0.325 0.325 0.251
Br 0.025 0.191 0.736
Br 0.131 0.853 0.243
Br 0.440 0.020 0.847
Br 0.215 0.180 0.040
Br 0.330 0.303 0.481
Br 0.526 0.910 0.384
Br 0.755 0.356 0.924
Br 0.794 0.365 0.341
Br 0.263 0.514 0.850
Br 0.896 0.545 0.120
Br 0.799 0.494 0.562
Br 0.399 0.701 0.052
Br 0.276 0.688 0.614
Br 0.890 0.994 0.531
Br 0.941 0.882 0.940
Br 0.714 0.037 0.135
Br 0.793 0.734 0.744
Li has 4 or 6 Br at 2.53–2.83 Å; Sc has 6 Br at 2.58–2.72 Å; Al has 4 Br at 2.28–2.34 Å; Pb has 6 or 7 Br at 2.93–3.47 Å.
By those neighbours, no two Li share an anion; the Sc polyhedra share edges with one another and form isolated groups; no two Al share an anion; no two Pb share an anion. All the bonds between cations and anions together form a three-dimensional network.
Volume 32.07 Å³/atom. Energy +12.9 meV/atom above DFT's lowest, where the learned potential had +12.0 above its own lowest of these.
On the final k-mesh, 4×3×2, the largest force is 0.018 eV/Å.
The gap is 3.51 eV, and the smallest direct one 3.55 eV.
The valence top lies at Y, and is, by the weights at the k-mesh's own edge, 87% Br p and 10% Pb s. Its inverse masses along x, y and z are 0.17, 0.41 and 0.28 per electron mass.
The conduction bottom lies at R, and is, by the weights at the k-mesh's own edge, 86% Sc d, 6% Br p and 5% Pb p. Its inverse masses along x, y and z are 0.24, -0.01 and 0.03 per electron mass.
The relaxation and the bands in r²SCAN+rVV10 took 29.87 CPU core-hours.
In our DFT code, on that code's own k-mesh, r²SCAN without rVV10 gives a gap of 3.54 eV and the hybrid with 28.4% exact exchange 5.64 eV. That share is 1/ε∞, with ε∞ = 3.53 from r²SCAN's linear response for F1-1, since this one's own ε∞ wasn't calculated. Adding the shift gives 5.60 eV.
